# Local structure and the atoms' vibrations: CoRe6Au, polymorph F1 (part 1 of 2)

CoRe6Au is treated as an alloy, with no charges.

The phonons here are calculated in the learned interatomic potential that was used for the structure search.

Total scattering and X-ray absorption fine structure see distances between atoms, blurred by vibration. Neighbours tend to move together, so the blur is less than their separate motions would give. For two atoms joined by the unit vector d, the mean square relative displacement is σ² = d·U₁·d + d·U₂·d − 2⟨(d·u₁)(d·u₂)⟩, where U is an atom's own mean square displacement and the last term is summed over all the phonons with their phases.

Polymorph F1 is an ensemble of orderings. This covers ordering F1-5 (P-1, 64 atoms), ordering F1-1 (Pmmn, 16 atoms) and ordering F1-41 (P1, 64 atoms), which stand for 52%, 29% and 15% of its weight at 300 K, each for itself and for any uncalculated orderings that are assigned to it.

## Ordering F1-5

The phonons are the learned potential's, from a supercell of 3072 atoms and a mesh of 6×6×6 wave vectors. Distances are those of its static structure, with no thermal expansion.

### Near contacts

Each row is a set of contacts that symmetry makes equal, in the first shell of its two elements. Two elements are listed if their shortest distance is within 1.25 times the larger of their nearest-neighbour distances. A shell ends at the widest gap in their distances that begins within 1.35 times the shortest. σ² is in Å². The last column is the share of the two atoms' separate motion at 300 K that their moving together removes.

| Pair | Length (Å) | In the primitive cell | σ² at 20 K | σ² at 100 K | σ² at 200 K | σ² at 300 K | σ² at 450 K | σ² at 600 K | Correlation |
| --- | --- | --- | --- | --- | --- | --- | --- | --- | --- |
| Co–Re | 2.675 | 2 | 0.0017 | 0.0019 | 0.0027 | 0.0036 | 0.0052 | 0.0069 | 26% |
| Co–Re | 2.682 | 2 | 0.0017 | 0.0019 | 0.0027 | 0.0036 | 0.0052 | 0.0068 | 26% |
| Co–Re | 2.683 | 2 | 0.0018 | 0.0021 | 0.0031 | 0.0044 | 0.0063 | 0.0083 | 25% |
| Co–Re | 2.684 | 2 | 0.0018 | 0.0021 | 0.0031 | 0.0043 | 0.0062 | 0.0081 | 23% |
| Co–Re | 2.685 | 2 | 0.0017 | 0.0019 | 0.0027 | 0.0037 | 0.0053 | 0.0069 | 25% |
| Co–Re | 2.686 | 2 | 0.0019 | 0.0021 | 0.0031 | 0.0044 | 0.0063 | 0.0083 | 24% |
| Co–Re | 2.687 | 2 | 0.0017 | 0.0019 | 0.0027 | 0.0036 | 0.0052 | 0.0069 | 26% |
| Co–Re | 2.688 | 2 | 0.0019 | 0.0021 | 0.0031 | 0.0044 | 0.0063 | 0.0083 | 24% |
| Co–Re | 2.689 | 2 | 0.0017 | 0.0019 | 0.0027 | 0.0037 | 0.0054 | 0.0070 | 25% |
| Co–Re | 2.689 | 2 | 0.0018 | 0.0021 | 0.0031 | 0.0043 | 0.0063 | 0.0082 | 23% |
| Co–Re | 2.689 | 2 | 0.0017 | 0.0019 | 0.0027 | 0.0037 | 0.0053 | 0.0070 | 26% |
| Co–Re | 2.689 | 2 | 0.0017 | 0.0019 | 0.0027 | 0.0037 | 0.0053 | 0.0069 | 25% |
| Co–Re | 2.690 | 2 | 0.0017 | 0.0019 | 0.0027 | 0.0037 | 0.0053 | 0.0070 | 26% |
| Co–Re | 2.690 | 2 | 0.0017 | 0.0019 | 0.0027 | 0.0037 | 0.0053 | 0.0070 | 25% |
| Co–Re | 2.691 | 2 | 0.0017 | 0.0019 | 0.0027 | 0.0037 | 0.0053 | 0.0070 | 25% |
| Co–Re | 2.691 | 2 | 0.0019 | 0.0022 | 0.0032 | 0.0044 | 0.0063 | 0.0083 | 24% |
| Co–Re | 2.692 | 2 | 0.0019 | 0.0021 | 0.0031 | 0.0044 | 0.0063 | 0.0083 | 24% |
| Co–Re | 2.692 | 2 | 0.0017 | 0.0019 | 0.0027 | 0.0037 | 0.0053 | 0.0070 | 25% |
| Co–Re | 2.693 | 2 | 0.0017 | 0.0019 | 0.0027 | 0.0037 | 0.0054 | 0.0070 | 25% |
| Co–Re | 2.694 | 2 | 0.0019 | 0.0022 | 0.0032 | 0.0044 | 0.0064 | 0.0084 | 26% |
| Co–Re | 2.694 | 2 | 0.0019 | 0.0022 | 0.0032 | 0.0044 | 0.0064 | 0.0084 | 23% |
| Co–Re | 2.695 | 2 | 0.0019 | 0.0021 | 0.0032 | 0.0044 | 0.0063 | 0.0083 | 24% |
| Co–Re | 2.696 | 2 | 0.0017 | 0.0019 | 0.0027 | 0.0037 | 0.0054 | 0.0070 | 25% |
| Co–Re | 2.696 | 2 | 0.0019 | 0.0022 | 0.0032 | 0.0044 | 0.0063 | 0.0083 | 23% |
| Co–Re | 2.697 | 2 | 0.0019 | 0.0021 | 0.0031 | 0.0044 | 0.0063 | 0.0083 | 23% |
| Co–Re | 2.697 | 2 | 0.0019 | 0.0022 | 0.0033 | 0.0045 | 0.0065 | 0.0086 | 22% |
| Co–Re | 2.698 | 2 | 0.0019 | 0.0022 | 0.0032 | 0.0045 | 0.0065 | 0.0086 | 22% |
| Co–Re | 2.699 | 2 | 0.0019 | 0.0021 | 0.0032 | 0.0044 | 0.0063 | 0.0083 | 25% |
| Co–Re | 2.699 | 2 | 0.0019 | 0.0022 | 0.0032 | 0.0045 | 0.0064 | 0.0085 | 21% |
| Co–Re | 2.700 | 2 | 0.0017 | 0.0019 | 0.0028 | 0.0038 | 0.0054 | 0.0071 | 25% |
| Co–Re | 2.700 | 2 | 0.0019 | 0.0022 | 0.0032 | 0.0045 | 0.0065 | 0.0085 | 22% |
| Co–Re | 2.702 | 2 | 0.0019 | 0.0022 | 0.0032 | 0.0045 | 0.0065 | 0.0086 | 22% |
| Co–Re | 2.702 | 2 | 0.0019 | 0.0022 | 0.0032 | 0.0045 | 0.0065 | 0.0085 | 22% |
| Co–Re | 2.704 | 2 | 0.0019 | 0.0022 | 0.0032 | 0.0044 | 0.0064 | 0.0084 | 21% |
| Co–Re | 2.707 | 2 | 0.0019 | 0.0022 | 0.0032 | 0.0045 | 0.0065 | 0.0086 | 22% |
| Co–Re | 2.709 | 2 | 0.0019 | 0.0022 | 0.0033 | 0.0045 | 0.0066 | 0.0086 | 23% |
| Co–Re | 2.710 | 2 | 0.0017 | 0.0020 | 0.0028 | 0.0038 | 0.0055 | 0.0073 | 23% |
| Co–Re | 2.711 | 2 | 0.0017 | 0.0020 | 0.0028 | 0.0039 | 0.0055 | 0.0073 | 24% |
| Co–Re | 2.711 | 2 | 0.0019 | 0.0022 | 0.0033 | 0.0045 | 0.0066 | 0.0086 | 22% |
| Co–Re | 2.716 | 2 | 0.0019 | 0.0022 | 0.0033 | 0.0046 | 0.0067 | 0.0088 | 21% |
| Co–Re | 2.723 | 2 | 0.0018 | 0.0020 | 0.0029 | 0.0040 | 0.0057 | 0.0075 | 25% |
| Co–Re | 2.724 | 2 | 0.0018 | 0.0020 | 0.0029 | 0.0040 | 0.0057 | 0.0075 | 25% |
| Co–Re | 2.733 | 2 | 0.0018 | 0.0020 | 0.0029 | 0.0040 | 0.0058 | 0.0076 | 24% |
| Co–Re | 2.733 | 2 | 0.0018 | 0.0020 | 0.0029 | 0.0040 | 0.0058 | 0.0077 | 23% |
| Co–Re | 2.737 | 2 | 0.0018 | 0.0021 | 0.0030 | 0.0041 | 0.0060 | 0.0078 | 23% |
| Co–Re | 2.741 | 2 | 0.0018 | 0.0021 | 0.0030 | 0.0042 | 0.0060 | 0.0079 | 23% |
| Co–Re | 2.754 | 2 | 0.0018 | 0.0021 | 0.0031 | 0.0042 | 0.0061 | 0.0080 | 23% |
| Co–Re | 2.758 | 2 | 0.0018 | 0.0021 | 0.0031 | 0.0042 | 0.0061 | 0.0080 | 22% |
| Re–Re | 2.590 | 2 | 0.0010 | 0.0012 | 0.0017 | 0.0024 | 0.0036 | 0.0047 | 40% |
| Re–Re | 2.596 | 2 | 0.0010 | 0.0012 | 0.0018 | 0.0025 | 0.0037 | 0.0048 | 39% |
| Re–Re | 2.606 | 2 | 0.0010 | 0.0012 | 0.0018 | 0.0025 | 0.0037 | 0.0048 | 39% |
| Re–Re | 2.610 | 2 | 0.0010 | 0.0012 | 0.0018 | 0.0025 | 0.0036 | 0.0048 | 39% |
| Re–Re | 2.614 | 2 | 0.0010 | 0.0012 | 0.0018 | 0.0025 | 0.0036 | 0.0047 | 39% |
| Re–Re | 2.623 | 2 | 0.0010 | 0.0012 | 0.0018 | 0.0025 | 0.0036 | 0.0047 | 39% |
| Re–Re | 2.630 | 2 | 0.0011 | 0.0013 | 0.0020 | 0.0028 | 0.0041 | 0.0054 | 37% |
| Re–Re | 2.631 | 2 | 0.0010 | 0.0012 | 0.0018 | 0.0026 | 0.0038 | 0.0049 | 36% |
| Re–Re | 2.639 | 2 | 0.0010 | 0.0012 | 0.0018 | 0.0025 | 0.0037 | 0.0049 | 37% |
| Re–Re | 2.643 | 2 | 0.0010 | 0.0013 | 0.0019 | 0.0027 | 0.0040 | 0.0053 | 37% |
| Re–Re | 2.645 | 2 | 0.0010 | 0.0012 | 0.0019 | 0.0027 | 0.0039 | 0.0051 | 36% |
| Re–Re | 2.646 | 2 | 0.0010 | 0.0012 | 0.0019 | 0.0026 | 0.0038 | 0.0050 | 35% |
| Re–Re | 2.646 | 2 | 0.0010 | 0.0012 | 0.0019 | 0.0026 | 0.0038 | 0.0051 | 35% |
| Re–Re | 2.649 | 2 | 0.0011 | 0.0013 | 0.0020 | 0.0028 | 0.0041 | 0.0053 | 37% |
| Re–Re | 2.653 | 2 | 0.0010 | 0.0012 | 0.0019 | 0.0026 | 0.0038 | 0.0050 | 36% |
| Re–Re | 2.655 | 2 | 0.0010 | 0.0012 | 0.0019 | 0.0026 | 0.0039 | 0.0051 | 35% |
| Re–Re | 2.656 | 2 | 0.0011 | 0.0013 | 0.0021 | 0.0029 | 0.0043 | 0.0057 | 35% |
| Re–Re | 2.657 | 2 | 0.0010 | 0.0013 | 0.0019 | 0.0027 | 0.0040 | 0.0053 | 37% |
| Re–Re | 2.657 | 2 | 0.0010 | 0.0012 | 0.0019 | 0.0026 | 0.0038 | 0.0051 | 36% |
| Re–Re | 2.658 | 2 | 0.0010 | 0.0012 | 0.0019 | 0.0027 | 0.0039 | 0.0051 | 35% |
| Re–Re | 2.658 | 2 | 0.0011 | 0.0013 | 0.0021 | 0.0030 | 0.0044 | 0.0058 | 35% |
| Re–Re | 2.663 | 2 | 0.0011 | 0.0013 | 0.0020 | 0.0029 | 0.0042 | 0.0055 | 34% |
| Re–Re | 2.664 | 2 | 0.0010 | 0.0012 | 0.0019 | 0.0027 | 0.0040 | 0.0052 | 35% |
| Re–Re | 2.666 | 2 | 0.0011 | 0.0013 | 0.0020 | 0.0028 | 0.0042 | 0.0055 | 33% |
| Re–Re | 2.668 | 2 | 0.0011 | 0.0013 | 0.0021 | 0.0029 | 0.0042 | 0.0056 | 33% |
| Re–Re | 2.668 | 2 | 0.0010 | 0.0012 | 0.0019 | 0.0027 | 0.0039 | 0.0051 | 36% |
| Re–Re | 2.669 | 2 | 0.0010 | 0.0013 | 0.0019 | 0.0027 | 0.0040 | 0.0053 | 35% |
| Re–Re | 2.670 | 2 | 0.0010 | 0.0012 | 0.0019 | 0.0027 | 0.0040 | 0.0052 | 34% |
| Re–Re | 2.671 | 2 | 0.0010 | 0.0013 | 0.0019 | 0.0027 | 0.0040 | 0.0052 | 34% |
| Re–Re | 2.673 | 2 | 0.0011 | 0.0013 | 0.0020 | 0.0029 | 0.0042 | 0.0056 | 32% |
| Re–Re | 2.674 | 2 | 0.0010 | 0.0013 | 0.0019 | 0.0027 | 0.0040 | 0.0053 | 35% |
| Re–Re | 2.676 | 2 | 0.0011 | 0.0013 | 0.0021 | 0.0030 | 0.0043 | 0.0057 | 35% |
| Re–Re | 2.679 | 2 | 0.0011 | 0.0013 | 0.0020 | 0.0029 | 0.0042 | 0.0056 | 33% |
| Re–Re | 2.679 | 2 | 0.0011 | 0.0013 | 0.0020 | 0.0028 | 0.0041 | 0.0054 | 34% |
| Re–Re | 2.682 | 2 | 0.0011 | 0.0013 | 0.0020 | 0.0029 | 0.0042 | 0.0056 | 33% |
| Re–Re | 2.683 | 2 | 0.0011 | 0.0014 | 0.0021 | 0.0030 | 0.0044 | 0.0058 | 34% |
| Re–Re | 2.686 | 2 | 0.0010 | 0.0013 | 0.0020 | 0.0028 | 0.0040 | 0.0053 | 33% |
| Re–Re | 2.687 | 2 | 0.0011 | 0.0013 | 0.0021 | 0.0030 | 0.0043 | 0.0057 | 32% |
| Re–Re | 2.688 | 2 | 0.0010 | 0.0013 | 0.0020 | 0.0028 | 0.0040 | 0.0053 | 33% |
| Re–Re | 2.689 | 2 | 0.0010 | 0.0013 | 0.0020 | 0.0028 | 0.0041 | 0.0054 | 31% |
| Re–Re | 2.692 | 2 | 0.0011 | 0.0013 | 0.0021 | 0.0030 | 0.0043 | 0.0057 | 32% |
| Re–Re | 2.692 | 2 | 0.0011 | 0.0013 | 0.0020 | 0.0028 | 0.0042 | 0.0055 | 33% |
| Re–Re | 2.693 | 2 | 0.0011 | 0.0013 | 0.0020 | 0.0029 | 0.0042 | 0.0056 | 31% |
| Re–Re | 2.694 | 2 | 0.0010 | 0.0013 | 0.0020 | 0.0028 | 0.0041 | 0.0054 | 30% |
| Re–Re | 2.695 | 2 | 0.0011 | 0.0013 | 0.0020 | 0.0028 | 0.0041 | 0.0055 | 33% |
| Re–Re | 2.695 | 2 | 0.0011 | 0.0013 | 0.0020 | 0.0028 | 0.0041 | 0.0054 | 32% |
| Re–Re | 2.698 | 2 | 0.0010 | 0.0013 | 0.0019 | 0.0027 | 0.0040 | 0.0053 | 32% |
| Re–Re | 2.699 | 2 | 0.0011 | 0.0013 | 0.0021 | 0.0029 | 0.0043 | 0.0057 | 32% |
| Re–Re | 2.700 | 2 | 0.0011 | 0.0013 | 0.0021 | 0.0029 | 0.0043 | 0.0057 | 32% |
| Re–Re | 2.701 | 2 | 0.0011 | 0.0013 | 0.0020 | 0.0028 | 0.0041 | 0.0055 | 32% |
| Re–Re | 2.702 | 2 | 0.0011 | 0.0013 | 0.0020 | 0.0028 | 0.0041 | 0.0054 | 32% |
| Re–Re | 2.703 | 2 | 0.0011 | 0.0013 | 0.0021 | 0.0030 | 0.0043 | 0.0057 | 32% |
| Re–Re | 2.704 | 2 | 0.0011 | 0.0013 | 0.0020 | 0.0029 | 0.0042 | 0.0056 | 31% |
| Re–Re | 2.705 | 2 | 0.0011 | 0.0013 | 0.0021 | 0.0029 | 0.0043 | 0.0056 | 32% |
| Re–Re | 2.709 | 2 | 0.0011 | 0.0013 | 0.0020 | 0.0029 | 0.0042 | 0.0055 | 31% |
| Re–Re | 2.711 | 2 | 0.0011 | 0.0014 | 0.0023 | 0.0032 | 0.0047 | 0.0062 | 29% |
| Re–Re | 2.712 | 2 | 0.0011 | 0.0014 | 0.0022 | 0.0031 | 0.0045 | 0.0059 | 28% |
| Re–Re | 2.714 | 2 | 0.0011 | 0.0013 | 0.0020 | 0.0028 | 0.0041 | 0.0055 | 30% |
| Re–Re | 2.717 | 2 | 0.0011 | 0.0014 | 0.0023 | 0.0032 | 0.0047 | 0.0062 | 30% |
| Re–Re | 2.720 | 2 | 0.0011 | 0.0013 | 0.0021 | 0.0030 | 0.0043 | 0.0057 | 30% |
| Re–Re | 2.721 | 2 | 0.0011 | 0.0013 | 0.0021 | 0.0030 | 0.0043 | 0.0057 | 30% |
| Re–Re | 2.723 | 2 | 0.0011 | 0.0013 | 0.0021 | 0.0029 | 0.0043 | 0.0057 | 29% |
| Re–Re | 2.723 | 2 | 0.0011 | 0.0014 | 0.0023 | 0.0032 | 0.0047 | 0.0062 | 30% |
| Re–Re | 2.723 | 2 | 0.0011 | 0.0014 | 0.0022 | 0.0032 | 0.0047 | 0.0062 | 30% |
| Re–Re | 2.726 | 2 | 0.0011 | 0.0014 | 0.0022 | 0.0032 | 0.0047 | 0.0062 | 29% |
| Re–Re | 2.727 | 2 | 0.0011 | 0.0014 | 0.0022 | 0.0031 | 0.0045 | 0.0060 | 28% |
| Re–Re | 2.733 | 2 | 0.0011 | 0.0014 | 0.0022 | 0.0031 | 0.0046 | 0.0061 | 27% |
| Re–Re | 2.734 | 2 | 0.0011 | 0.0014 | 0.0023 | 0.0032 | 0.0047 | 0.0063 | 30% |
| Re–Re | 2.739 | 2 | 0.0011 | 0.0014 | 0.0021 | 0.0030 | 0.0044 | 0.0059 | 26% |
| Re–Re | 2.742 | 2 | 0.0011 | 0.0014 | 0.0022 | 0.0031 | 0.0045 | 0.0060 | 28% |
| Re–Re | 2.746 | 2 | 0.0011 | 0.0013 | 0.0021 | 0.0030 | 0.0044 | 0.0058 | 27% |
| Re–Re | 2.749 | 2 | 0.0011 | 0.0014 | 0.0022 | 0.0031 | 0.0046 | 0.0061 | 27% |
| Re–Re | 2.750 | 2 | 0.0011 | 0.0013 | 0.0021 | 0.0029 | 0.0043 | 0.0057 | 27% |
| Re–Re | 2.751 | 2 | 0.0011 | 0.0014 | 0.0021 | 0.0030 | 0.0044 | 0.0058 | 25% |
| Re–Re | 2.755 | 2 | 0.0011 | 0.0014 | 0.0022 | 0.0031 | 0.0046 | 0.0060 | 27% |
| Re–Re | 2.757 | 2 | 0.0011 | 0.0014 | 0.0022 | 0.0031 | 0.0045 | 0.0059 | 26% |
| Re–Re | 2.763 | 2 | 0.0011 | 0.0015 | 0.0023 | 0.0033 | 0.0049 | 0.0064 | 24% |
| Re–Re | 2.770 | 2 | 0.0012 | 0.0015 | 0.0024 | 0.0034 | 0.0050 | 0.0066 | 25% |
| Re–Re | 2.772 | 2 | 0.0011 | 0.0014 | 0.0022 | 0.0032 | 0.0047 | 0.0062 | 25% |
| Re–Re | 2.772 | 2 | 0.0011 | 0.0014 | 0.0023 | 0.0032 | 0.0047 | 0.0062 | 24% |
| Re–Re | 2.773 | 2 | 0.0011 | 0.0014 | 0.0022 | 0.0031 | 0.0046 | 0.0060 | 25% |
| Re–Re | 2.776 | 2 | 0.0012 | 0.0015 | 0.0024 | 0.0034 | 0.0050 | 0.0067 | 24% |
| Re–Re | 2.784 | 2 | 0.0012 | 0.0015 | 0.0024 | 0.0034 | 0.0050 | 0.0066 | 25% |
| Re–Re | 2.800 | 2 | 0.0011 | 0.0014 | 0.0023 | 0.0033 | 0.0048 | 0.0063 | 21% |
| Re–Re | 2.801 | 2 | 0.0012 | 0.0016 | 0.0025 | 0.0036 | 0.0053 | 0.0070 | 23% |
| Re–Re | 2.805 | 2 | 0.0011 | 0.0014 | 0.0023 | 0.0032 | 0.0048 | 0.0063 | 21% |
| Re–Re | 2.808 | 2 | 0.0011 | 0.0015 | 0.0024 | 0.0034 | 0.0050 | 0.0066 | 19% |
| Re–Re | 2.812 | 2 | 0.0011 | 0.0014 | 0.0022 | 0.0031 | 0.0046 | 0.0061 | 21% |
| Re–Re | 2.825 | 2 | 0.0012 | 0.0015 | 0.0024 | 0.0035 | 0.0051 | 0.0067 | 18% |
| Re–Re | 2.827 | 2 | 0.0012 | 0.0015 | 0.0024 | 0.0035 | 0.0051 | 0.0067 | 18% |
| Re–Re | 2.836 | 2 | 0.0012 | 0.0015 | 0.0024 | 0.0035 | 0.0051 | 0.0067 | 18% |
| Re–Re | 2.837 | 2 | 0.0012 | 0.0015 | 0.0025 | 0.0036 | 0.0052 | 0.0069 | 18% |
| Re–Re | 2.837 | 2 | 0.0012 | 0.0015 | 0.0024 | 0.0034 | 0.0050 | 0.0066 | 19% |
| Re–Re | 2.903 | 2 | 0.0012 | 0.0016 | 0.0026 | 0.0037 | 0.0054 | 0.0071 | 12% |
| Re–Re | 2.903 | 2 | 0.0012 | 0.0016 | 0.0026 | 0.0037 | 0.0055 | 0.0073 | 12% |
| Re–Re | 2.910 | 2 | 0.0012 | 0.0015 | 0.0025 | 0.0036 | 0.0052 | 0.0069 | 13% |
| Re–Au | 2.724 | 2 | 0.0010 | 0.0011 | 0.0017 | 0.0024 | 0.0035 | 0.0047 | 37% |
| Re–Au | 2.728 | 2 | 0.0010 | 0.0012 | 0.0018 | 0.0025 | 0.0036 | 0.0047 | 36% |
| Re–Au | 2.732 | 2 | 0.0010 | 0.0012 | 0.0018 | 0.0025 | 0.0036 | 0.0048 | 38% |
| Re–Au | 2.736 | 2 | 0.0010 | 0.0012 | 0.0018 | 0.0025 | 0.0037 | 0.0049 | 37% |
| Re–Au | 2.739 | 2 | 0.0010 | 0.0012 | 0.0018 | 0.0025 | 0.0037 | 0.0048 | 36% |
| Re–Au | 2.740 | 2 | 0.0010 | 0.0012 | 0.0019 | 0.0027 | 0.0040 | 0.0053 | 37% |
| Re–Au | 2.741 | 2 | 0.0010 | 0.0012 | 0.0018 | 0.0026 | 0.0037 | 0.0049 | 36% |
| Re–Au | 2.743 | 2 | 0.0010 | 0.0013 | 0.0019 | 0.0027 | 0.0040 | 0.0053 | 37% |
| Re–Au | 2.744 | 2 | 0.0010 | 0.0012 | 0.0019 | 0.0027 | 0.0040 | 0.0053 | 35% |
| Re–Au | 2.746 | 2 | 0.0010 | 0.0013 | 0.0020 | 0.0028 | 0.0040 | 0.0053 | 36% |
| Re–Au | 2.747 | 2 | 0.0010 | 0.0013 | 0.0020 | 0.0028 | 0.0040 | 0.0053 | 36% |
| Re–Au | 2.747 | 2 | 0.0010 | 0.0013 | 0.0020 | 0.0028 | 0.0040 | 0.0053 | 35% |
| Re–Au | 2.748 | 2 | 0.0010 | 0.0013 | 0.0020 | 0.0028 | 0.0041 | 0.0053 | 36% |
| Re–Au | 2.748 | 2 | 0.0010 | 0.0013 | 0.0020 | 0.0028 | 0.0041 | 0.0054 | 38% |
| Re–Au | 2.749 | 2 | 0.0010 | 0.0012 | 0.0018 | 0.0026 | 0.0038 | 0.0050 | 34% |
| Re–Au | 2.749 | 2 | 0.0010 | 0.0013 | 0.0019 | 0.0028 | 0.0040 | 0.0053 | 36% |
| Re–Au | 2.750 | 2 | 0.0010 | 0.0013 | 0.0020 | 0.0028 | 0.0041 | 0.0054 | 36% |
| Re–Au | 2.750 | 2 | 0.0010 | 0.0013 | 0.0020 | 0.0028 | 0.0041 | 0.0054 | 36% |
| Re–Au | 2.750 | 2 | 0.0010 | 0.0013 | 0.0020 | 0.0028 | 0.0041 | 0.0054 | 34% |
| Re–Au | 2.751 | 2 | 0.0010 | 0.0013 | 0.0020 | 0.0028 | 0.0041 | 0.0054 | 34% |
| Re–Au | 2.753 | 2 | 0.0010 | 0.0013 | 0.0020 | 0.0028 | 0.0041 | 0.0054 | 35% |
| Re–Au | 2.753 | 2 | 0.0010 | 0.0013 | 0.0020 | 0.0028 | 0.0041 | 0.0054 | 33% |
| Re–Au | 2.754 | 2 | 0.0010 | 0.0013 | 0.0020 | 0.0028 | 0.0041 | 0.0055 | 34% |
| Re–Au | 2.754 | 2 | 0.0010 | 0.0013 | 0.0020 | 0.0028 | 0.0041 | 0.0055 | 37% |
| Re–Au | 2.755 | 2 | 0.0010 | 0.0013 | 0.0020 | 0.0028 | 0.0041 | 0.0054 | 35% |
| Re–Au | 2.755 | 2 | 0.0010 | 0.0013 | 0.0020 | 0.0028 | 0.0041 | 0.0055 | 35% |
| Re–Au | 2.757 | 2 | 0.0010 | 0.0013 | 0.0020 | 0.0028 | 0.0041 | 0.0055 | 33% |
| Re–Au | 2.758 | 2 | 0.0010 | 0.0012 | 0.0019 | 0.0026 | 0.0039 | 0.0051 | 33% |
| Re–Au | 2.759 | 2 | 0.0010 | 0.0013 | 0.0020 | 0.0029 | 0.0042 | 0.0055 | 34% |
| Re–Au | 2.760 | 2 | 0.0010 | 0.0013 | 0.0020 | 0.0029 | 0.0042 | 0.0055 | 33% |
| Re–Au | 2.760 | 2 | 0.0010 | 0.0013 | 0.0020 | 0.0029 | 0.0042 | 0.0055 | 34% |
| Re–Au | 2.762 | 2 | 0.0010 | 0.0013 | 0.0020 | 0.0028 | 0.0040 | 0.0053 | 35% |
| Re–Au | 2.763 | 2 | 0.0011 | 0.0013 | 0.0020 | 0.0029 | 0.0042 | 0.0056 | 35% |
| Re–Au | 2.766 | 2 | 0.0010 | 0.0013 | 0.0020 | 0.0028 | 0.0041 | 0.0054 | 35% |
| Re–Au | 2.774 | 2 | 0.0010 | 0.0013 | 0.0020 | 0.0029 | 0.0042 | 0.0055 | 35% |
| Re–Au | 2.775 | 2 | 0.0010 | 0.0013 | 0.0020 | 0.0029 | 0.0042 | 0.0055 | 34% |
| Re–Au | 2.780 | 2 | 0.0011 | 0.0013 | 0.0020 | 0.0029 | 0.0042 | 0.0056 | 32% |
| Re–Au | 2.780 | 2 | 0.0011 | 0.0013 | 0.0021 | 0.0029 | 0.0043 | 0.0057 | 34% |
| Re–Au | 2.783 | 2 | 0.0011 | 0.0013 | 0.0021 | 0.0029 | 0.0043 | 0.0056 | 33% |
| Re–Au | 2.785 | 2 | 0.0011 | 0.0013 | 0.0021 | 0.0030 | 0.0044 | 0.0058 | 32% |
| Re–Au | 2.787 | 2 | 0.0011 | 0.0013 | 0.0021 | 0.0030 | 0.0043 | 0.0057 | 33% |
| Re–Au | 2.788 | 2 | 0.0011 | 0.0013 | 0.0021 | 0.0030 | 0.0044 | 0.0058 | 32% |
| Re–Au | 2.788 | 2 | 0.0011 | 0.0013 | 0.0021 | 0.0030 | 0.0044 | 0.0057 | 31% |
| Re–Au | 2.790 | 2 | 0.0011 | 0.0013 | 0.0021 | 0.0030 | 0.0044 | 0.0058 | 33% |
| Re–Au | 2.791 | 2 | 0.0011 | 0.0013 | 0.0021 | 0.0030 | 0.0044 | 0.0058 | 31% |
| Re–Au | 2.791 | 2 | 0.0011 | 0.0013 | 0.0021 | 0.0030 | 0.0044 | 0.0058 | 31% |
| Re–Au | 2.792 | 2 | 0.0011 | 0.0013 | 0.0021 | 0.0030 | 0.0044 | 0.0058 | 32% |
| Re–Au | 2.801 | 2 | 0.0011 | 0.0014 | 0.0022 | 0.0031 | 0.0045 | 0.0059 | 30% |

Where a shell is narrow, a measurement sees its thermal σ² and the static variance of its lengths added together. By kind, and split at any gap of over 0.2 Å, these are:

| Pair | Contacts in the primitive cell | Mean length (Å) | Static variance (Å²) | Thermal σ² at 20 K (Å²) | At 300 K | Range of lengths (Å) | Range of σ² at 300 K |
| --- | --- | --- | --- | --- | --- | --- | --- |
| Co–Re | 96 | 2.702 | 0.0003 | 0.0018 | 0.0041 | 2.675 to 2.758 | 0.0036 to 0.0046 |
| Re–Re | 192 | 2.712 | 0.0044 | 0.0011 | 0.0030 | 2.590 to 2.910 | 0.0024 to 0.0037 |
| Re–Au | 96 | 2.760 | 0.0004 | 0.0010 | 0.0028 | 2.724 to 2.801 | 0.0024 to 0.0031 |

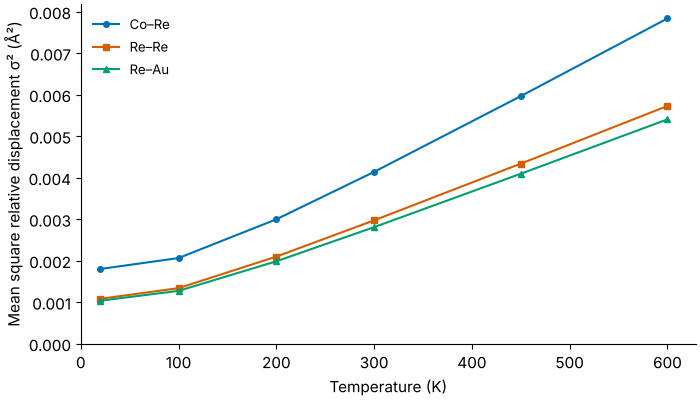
The mean σ² of each kind of near contact in ordering F1-5. A stiff bond has a small value that rises slowly.

### Pair distribution

Every pair within 13.5 Å adds a Gaussian of variance σ² at its distance. With ρᵢⱼ(r) the pairs of two elements per Å and per atom, each counted from both of its atoms, ρ the atoms per Å³ and w an element's weight, G(r) = Σ wᵢ·wⱼ·ρᵢⱼ(r)/(⟨w⟩²·r) − 4πr·ρ. Here ρ = 1/14.245. For X-rays w is taken as the atomic number, and for neutrons it is the natural element's scattering length in pymatgen's table. At 300 K, in 1/Å²:

| r (Å) | X-rays | neutrons |
| --- | --- | --- |
| 1.20 | −1.06 | −1.06 |
| 1.30 | −1.15 | −1.15 |
| 1.40 | −1.23 | −1.23 |
| 1.50 | −1.32 | −1.32 |
| 1.60 | −1.41 | −1.41 |
| 1.70 | −1.50 | −1.50 |
| 1.80 | −1.59 | −1.59 |
| 1.90 | −1.68 | −1.68 |
| 2.00 | −1.76 | −1.76 |
| 2.10 | −1.85 | −1.85 |
| 2.20 | −1.94 | −1.94 |
| 2.30 | −2.03 | −2.03 |
| 2.40 | −2.12 | −2.12 |
| 2.50 | −1.93 | −1.92 |
| 2.60 | 4.51 | 4.84 |
| 2.70 | 18.75 | 18.60 |
| 2.80 | 11.10 | 10.43 |
| 2.90 | −0.76 | −0.71 |
| 3.00 | −2.48 | −2.47 |
| 3.10 | −2.73 | −2.73 |
| 3.20 | −2.82 | −2.82 |
| 3.30 | −2.91 | −2.91 |
| 3.40 | −3.00 | −3.00 |
| 3.50 | −3.09 | −3.09 |
| 3.60 | −3.13 | −3.12 |
| 3.70 | −1.58 | −1.48 |
| 3.80 | 3.55 | 3.70 |
| 3.90 | 2.02 | 2.11 |
| 4.00 | −1.87 | −1.76 |
| 4.10 | −3.48 | −3.46 |
| 4.20 | −3.59 | −3.59 |
| 4.30 | −2.56 | −2.51 |
| 4.40 | −1.54 | −1.49 |
| 4.50 | −2.86 | −2.83 |
| 4.60 | 1.30 | 1.19 |
| 4.70 | 13.26 | 12.78 |
| 4.80 | 8.17 | 8.26 |
| 4.90 | −1.91 | −1.79 |
| 5.00 | −3.48 | −3.47 |
| 5.10 | 3.44 | 3.41 |
| 5.20 | 6.20 | 5.97 |
| 5.30 | −0.81 | −0.74 |
| 5.40 | −0.92 | −0.79 |
| 5.50 | 0.08 | 0.17 |
| 5.60 | −3.21 | −3.11 |
| 5.70 | −4.91 | −4.90 |
| 5.80 | −5.11 | −5.11 |
| 5.90 | −4.91 | −4.89 |
| 6.00 | −1.15 | −1.10 |
| 6.10 | 4.69 | 4.55 |
| 6.20 | −0.80 | −0.89 |
| 6.30 | −4.15 | −4.15 |
| 6.40 | 1.21 | 1.14 |
| 6.50 | 3.21 | 3.11 |
| 6.60 | −1.15 | −1.06 |
| 6.70 | 1.24 | 1.28 |
| 6.80 | 0.53 | 0.56 |
| 6.90 | −1.81 | −1.70 |
| 7.00 | 2.87 | 3.07 |
| 7.10 | 3.56 | 3.91 |
| 7.20 | 10.19 | 10.10 |
| 7.30 | 9.56 | 9.32 |
| 7.40 | −2.47 | −2.42 |
| 7.50 | −6.36 | −6.35 |
| 7.60 | −6.49 | −6.50 |
| 7.70 | −3.66 | −3.76 |
| 7.80 | 1.04 | 0.92 |
| 7.90 | −3.24 | −3.18 |
| 8.00 | −6.41 | −6.39 |

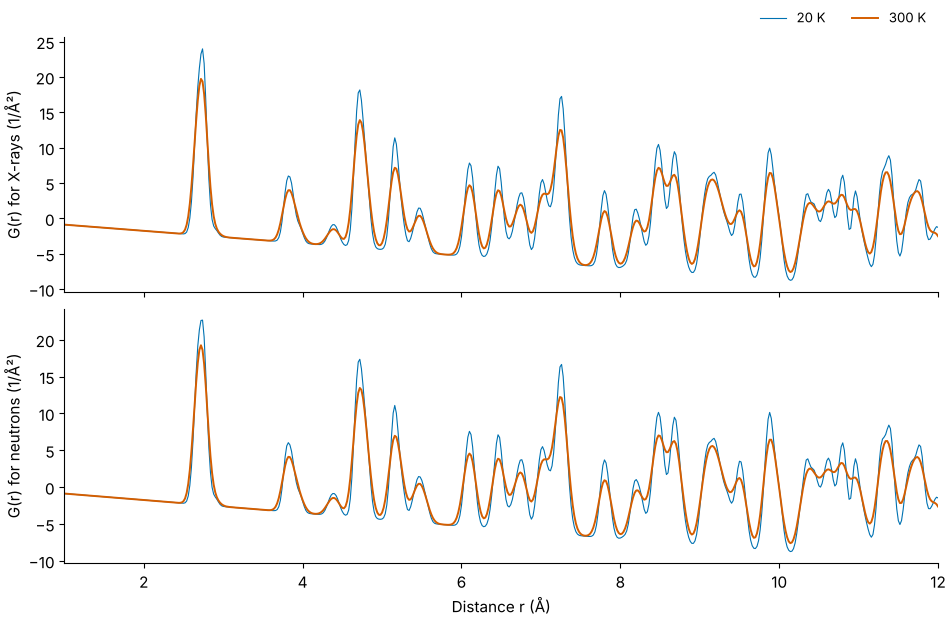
The reduced pair distribution function of ordering F1-5 at 20 and 300 K, weighted for X-rays and for neutrons. The peaks' widths come from harmonic vibration alone, with no instrument's blur.

### Kinetic energies and isotopes

An atom's kinetic energy K is half of its share of every mode's energy, and its mean force constant is its mass times its mean square angular frequency. K exceeds the classical 3kT/2 by an amount that, when hot, goes as the force constant over the mass, so among one element's sites the stiffest draws the heavy isotopes most. Modes too soft to count elsewhere are given their classical energy here. For a nominal isotope one unit heavier than the element's mean mass m, whether or not it has one, ln β = (K/kT − 3/2)/(m + 1), to first order in the mass. For the first site below at 300 K that is (42.481/25.852 − 1.5)/(58.93 + 1) = 2.39×10⁻³. Between two phases at equilibrium the difference of their 1000 ln β is the vibrational part of the fractionation, per thousand. In the heaviest elements the nucleus's size matters more.

| Element | Atoms | Nearest neighbour (Å) | K at 20 K (meV) | K at 300 K | K at 600 K | Force constant (N/m) | 1000 ln β at 300 K | At 600 K |
| --- | --- | --- | --- | --- | --- | --- | --- | --- |
| Co | 2 | 2.688 | 20.721 | 42.481 | 79.436 | 177 | 2.39 | 0.61 |
| Co | 2 | 2.675 | 20.796 | 42.519 | 79.456 | 178 | 2.41 | 0.61 |
| Co | 2 | 2.682 | 20.996 | 42.587 | 79.491 | 182 | 2.46 | 0.62 |
| Co | 2 | 2.684 | 20.850 | 42.534 | 79.464 | 179 | 2.42 | 0.62 |
| Re | 2 | 2.590 | 14.777 | 40.740 | 78.546 | 293 | 0.41 | 0.10 |
| Re | 2 | 2.614 | 15.095 | 40.822 | 78.588 | 305 | 0.42 | 0.11 |
| Re | 2 | 2.645 | 14.938 | 40.787 | 78.570 | 300 | 0.42 | 0.10 |
| Re | 2 | 2.631 | 15.048 | 40.815 | 78.584 | 305 | 0.42 | 0.11 |
| Re | 2 | 2.623 | 15.187 | 40.849 | 78.601 | 310 | 0.43 | 0.11 |
| Re | 2 | 2.614 | 14.777 | 40.744 | 78.548 | 294 | 0.41 | 0.10 |
| Re | 2 | 2.596 | 14.888 | 40.772 | 78.563 | 298 | 0.41 | 0.10 |
| Re | 2 | 2.666 | 14.787 | 40.743 | 78.547 | 294 | 0.41 | 0.10 |
| Re | 2 | 2.656 | 14.513 | 40.665 | 78.508 | 282 | 0.39 | 0.10 |
| Re | 2 | 2.656 | 14.474 | 40.659 | 78.505 | 281 | 0.39 | 0.10 |
| Re | 2 | 2.645 | 14.875 | 40.770 | 78.561 | 298 | 0.41 | 0.10 |
| Re | 2 | 2.606 | 14.717 | 40.722 | 78.537 | 290 | 0.40 | 0.10 |
| Re | 2 | 2.596 | 14.843 | 40.758 | 78.555 | 296 | 0.41 | 0.10 |
| Re | 2 | 2.639 | 15.057 | 40.811 | 78.582 | 304 | 0.42 | 0.11 |
| Re | 2 | 2.610 | 14.872 | 40.773 | 78.563 | 298 | 0.41 | 0.10 |
| Re | 2 | 2.649 | 14.530 | 40.673 | 78.512 | 283 | 0.39 | 0.10 |
| Re | 2 | 2.610 | 14.788 | 40.746 | 78.549 | 294 | 0.41 | 0.10 |
| Re | 2 | 2.630 | 14.591 | 40.690 | 78.520 | 286 | 0.40 | 0.10 |
| Re | 2 | 2.590 | 14.755 | 40.734 | 78.543 | 292 | 0.40 | 0.10 |
| Re | 2 | 2.606 | 14.726 | 40.732 | 78.542 | 292 | 0.40 | 0.10 |
| Re | 2 | 2.668 | 15.267 | 40.870 | 78.612 | 313 | 0.43 | 0.11 |
| Re | 2 | 2.646 | 14.989 | 40.793 | 78.573 | 301 | 0.42 | 0.11 |
| Re | 2 | 2.643 | 14.627 | 40.704 | 78.528 | 288 | 0.40 | 0.10 |
| Re | 2 | 2.643 | 14.809 | 40.750 | 78.551 | 295 | 0.41 | 0.10 |
| Au | 2 | 2.740 | 14.035 | 40.570 | 78.460 | 283 | 0.35 | 0.09 |
| Au | 2 | 2.724 | 14.244 | 40.621 | 78.486 | 291 | 0.36 | 0.09 |
| Au | 2 | 2.732 | 14.038 | 40.571 | 78.460 | 283 | 0.35 | 0.09 |
| Au | 2 | 2.736 | 13.945 | 40.548 | 78.448 | 279 | 0.35 | 0.09 |

## Ordering F1-1

The phonons are the learned potential's, from a supercell of 2928 atoms and a mesh of 14×12×6 wave vectors. Distances are those of its static structure, with no thermal expansion.

### Near contacts

Each row is a set of contacts that symmetry makes equal, in the first shell of its two elements. Two elements are listed if their shortest distance is within 1.25 times the larger of their nearest-neighbour distances. A shell ends at the widest gap in their distances that begins within 1.35 times the shortest. σ² is in Å². The last column is the share of the two atoms' separate motion at 300 K that their moving together removes.

| Pair | Length (Å) | In the primitive cell | σ² at 20 K | σ² at 100 K | σ² at 200 K | σ² at 300 K | σ² at 450 K | σ² at 600 K | Correlation |
| --- | --- | --- | --- | --- | --- | --- | --- | --- | --- |
| Co–Re | 2.675 | 4 | 0.0017 | 0.0019 | 0.0027 | 0.0036 | 0.0052 | 0.0068 | 27% |
| Co–Re | 2.676 | 4 | 0.0017 | 0.0019 | 0.0027 | 0.0036 | 0.0052 | 0.0069 | 26% |
| Co–Re | 2.695 | 4 | 0.0019 | 0.0022 | 0.0032 | 0.0045 | 0.0064 | 0.0085 | 21% |
| Co–Re | 2.702 | 8 | 0.0019 | 0.0022 | 0.0033 | 0.0045 | 0.0065 | 0.0086 | 22% |
| Co–Re | 2.736 | 4 | 0.0018 | 0.0020 | 0.0030 | 0.0041 | 0.0059 | 0.0078 | 23% |
| Re–Re | 2.655 | 4 | 0.0010 | 0.0012 | 0.0019 | 0.0027 | 0.0039 | 0.0051 | 36% |
| Re–Re | 2.677 | 8 | 0.0011 | 0.0014 | 0.0021 | 0.0030 | 0.0044 | 0.0058 | 34% |
| Re–Re | 2.681 | 8 | 0.0011 | 0.0013 | 0.0021 | 0.0029 | 0.0042 | 0.0056 | 33% |
| Re–Re | 2.683 | 2 | 0.0011 | 0.0013 | 0.0020 | 0.0028 | 0.0041 | 0.0054 | 33% |
| Re–Re | 2.685 | 2 | 0.0010 | 0.0013 | 0.0019 | 0.0027 | 0.0040 | 0.0053 | 33% |
| Re–Re | 2.689 | 8 | 0.0010 | 0.0013 | 0.0020 | 0.0028 | 0.0041 | 0.0054 | 31% |
| Re–Re | 2.690 | 4 | 0.0010 | 0.0013 | 0.0020 | 0.0028 | 0.0040 | 0.0053 | 34% |
| Re–Re | 2.697 | 4 | 0.0010 | 0.0013 | 0.0019 | 0.0027 | 0.0040 | 0.0052 | 32% |
| Re–Re | 2.786 | 2 | 0.0011 | 0.0014 | 0.0023 | 0.0033 | 0.0048 | 0.0063 | 20% |
| Re–Re | 2.789 | 2 | 0.0011 | 0.0014 | 0.0023 | 0.0033 | 0.0048 | 0.0063 | 23% |
| Re–Re | 2.926 | 4 | 0.0012 | 0.0016 | 0.0027 | 0.0039 | 0.0057 | 0.0076 | 11% |
| Re–Au | 2.738 | 4 | 0.0010 | 0.0012 | 0.0018 | 0.0025 | 0.0037 | 0.0049 | 37% |
| Re–Au | 2.750 | 8 | 0.0010 | 0.0013 | 0.0020 | 0.0028 | 0.0041 | 0.0054 | 36% |
| Re–Au | 2.755 | 4 | 0.0010 | 0.0013 | 0.0020 | 0.0029 | 0.0042 | 0.0055 | 38% |
| Re–Au | 2.801 | 4 | 0.0011 | 0.0014 | 0.0022 | 0.0031 | 0.0046 | 0.0061 | 31% |
| Re–Au | 2.816 | 4 | 0.0011 | 0.0014 | 0.0023 | 0.0032 | 0.0047 | 0.0062 | 28% |

Where a shell is narrow, a measurement sees its thermal σ² and the static variance of its lengths added together. By kind, and split at any gap of over 0.2 Å, these are:

| Pair | Contacts in the primitive cell | Mean length (Å) | Static variance (Å²) | Thermal σ² at 20 K (Å²) | At 300 K | Range of lengths (Å) | Range of σ² at 300 K |
| --- | --- | --- | --- | --- | --- | --- | --- |
| Co–Re | 24 | 2.698 | 0.0004 | 0.0018 | 0.0041 | 2.675 to 2.736 | 0.0036 to 0.0045 |
| Re–Re | 48 | 2.711 | 0.0051 | 0.0011 | 0.0030 | 2.655 to 2.926 | 0.0027 to 0.0039 |
| Re–Au | 24 | 2.768 | 0.0009 | 0.0011 | 0.0029 | 2.738 to 2.816 | 0.0025 to 0.0032 |

### Pair distribution

Every pair within 13.5 Å adds a Gaussian of variance σ² at its distance. With ρᵢⱼ(r) the pairs of two elements per Å and per atom, each counted from both of its atoms, ρ the atoms per Å³ and w an element's weight, G(r) = Σ wᵢ·wⱼ·ρᵢⱼ(r)/(⟨w⟩²·r) − 4πr·ρ. Here ρ = 1/14.250. For X-rays w is taken as the atomic number, and for neutrons it is the natural element's scattering length in pymatgen's table. At 300 K, in 1/Å²:

| r (Å) | X-rays | neutrons |
| --- | --- | --- |
| 1.20 | −1.06 | −1.06 |
| 1.30 | −1.15 | −1.15 |
| 1.40 | −1.23 | −1.23 |
| 1.50 | −1.32 | −1.32 |
| 1.60 | −1.41 | −1.41 |
| 1.70 | −1.50 | −1.50 |
| 1.80 | −1.59 | −1.59 |
| 1.90 | −1.68 | −1.68 |
| 2.00 | −1.76 | −1.76 |
| 2.10 | −1.85 | −1.85 |
| 2.20 | −1.94 | −1.94 |
| 2.30 | −2.03 | −2.03 |
| 2.40 | −2.12 | −2.12 |
| 2.50 | −2.10 | −2.10 |
| 2.60 | 4.17 | 4.44 |
| 2.70 | 20.84 | 21.03 |
| 2.80 | 8.52 | 7.63 |
| 2.90 | −0.22 | −0.23 |
| 3.00 | −2.02 | −1.96 |
| 3.10 | −2.71 | −2.71 |
| 3.20 | −2.82 | −2.82 |
| 3.30 | −2.91 | −2.91 |
| 3.40 | −3.00 | −3.00 |
| 3.50 | −3.09 | −3.09 |
| 3.60 | −3.12 | −3.12 |
| 3.70 | −1.32 | −1.21 |
| 3.80 | 3.71 | 3.83 |
| 3.90 | 1.43 | 1.45 |
| 4.00 | −1.76 | −1.64 |
| 4.10 | −3.25 | −3.22 |
| 4.20 | −3.66 | −3.66 |
| 4.30 | −2.57 | −2.55 |
| 4.40 | −0.85 | −0.78 |
| 4.50 | −2.93 | −2.92 |
| 4.60 | 1.79 | 1.84 |
| 4.70 | 10.83 | 10.39 |
| 4.80 | 7.22 | 6.93 |
| 4.90 | 0.10 | 0.35 |
| 5.00 | −3.23 | −3.19 |
| 5.10 | 3.50 | 3.57 |
| 5.20 | 6.55 | 6.28 |
| 5.30 | −0.24 | −0.16 |
| 5.40 | −1.32 | −1.21 |
| 5.50 | −1.41 | −1.46 |
| 5.60 | −2.62 | −2.48 |
| 5.70 | −4.41 | −4.36 |
| 5.80 | −5.08 | −5.08 |
| 5.90 | −4.42 | −4.36 |
| 6.00 | −0.78 | −0.69 |
| 6.10 | 2.49 | 2.22 |
| 6.20 | −0.13 | −0.22 |
| 6.30 | −3.01 | −2.93 |
| 6.40 | 0.86 | 0.82 |
| 6.50 | 2.84 | 2.68 |
| 6.60 | −0.94 | −0.82 |
| 6.70 | 0.50 | 0.55 |
| 6.80 | 1.39 | 1.47 |
| 6.90 | −0.93 | −0.71 |
| 7.00 | 1.80 | 1.96 |
| 7.10 | 4.02 | 4.38 |
| 7.20 | 8.61 | 8.35 |
| 7.30 | 8.97 | 8.78 |
| 7.40 | −1.18 | −1.06 |
| 7.50 | −6.25 | −6.24 |
| 7.60 | −6.45 | −6.45 |
| 7.70 | −3.40 | −3.46 |
| 7.80 | 0.84 | 0.67 |
| 7.90 | −3.35 | −3.28 |
| 8.00 | −6.14 | −6.10 |

### Kinetic energies and isotopes

An atom's kinetic energy K is half of its share of every mode's energy, and its mean force constant is its mass times its mean square angular frequency. K exceeds the classical 3kT/2 by an amount that, when hot, goes as the force constant over the mass, so among one element's sites the stiffest draws the heavy isotopes most. Modes too soft to count elsewhere are given their classical energy here. For a nominal isotope one unit heavier than the element's mean mass m, whether or not it has one, ln β = (K/kT − 3/2)/(m + 1), to first order in the mass. For the first site below at 300 K that is (42.561/25.852 − 1.5)/(58.93 + 1) = 2.44×10⁻³. Between two phases at equilibrium the difference of their 1000 ln β is the vibrational part of the fractionation, per thousand. In the heaviest elements the nucleus's size matters more.

| Element | Atoms | Nearest neighbour (Å) | K at 20 K (meV) | K at 300 K | K at 600 K | Force constant (N/m) | 1000 ln β at 300 K | At 600 K |
| --- | --- | --- | --- | --- | --- | --- | --- | --- |
| Co | 2 | 2.675 | 20.899 | 42.561 | 79.477 | 180 | 2.44 | 0.62 |
| Re | 2 | 2.689 | 15.271 | 40.873 | 78.614 | 313 | 0.43 | 0.11 |
| Re | 4 | 2.655 | 14.992 | 40.794 | 78.573 | 301 | 0.42 | 0.11 |
| Re | 2 | 2.655 | 14.608 | 40.703 | 78.527 | 288 | 0.40 | 0.10 |
| Re | 4 | 2.676 | 14.543 | 40.677 | 78.514 | 284 | 0.39 | 0.10 |
| Au | 2 | 2.738 | 13.820 | 40.519 | 78.434 | 275 | 0.34 | 0.09 |

## Ordering F1-41

The phonons are the learned potential's, from a supercell of 3072 atoms and a mesh of 6×6×6 wave vectors. Distances are those of its static structure, with no thermal expansion.

### Near contacts

Each row is a set of contacts that symmetry makes equal, in the first shell of its two elements. Two elements are listed if their shortest distance is within 1.25 times the larger of their nearest-neighbour distances. A shell ends at the widest gap in their distances that begins within 1.35 times the shortest. σ² is in Å². The last column is the share of the two atoms' separate motion at 300 K that their moving together removes.

| Pair | Length (Å) | In the primitive cell | σ² at 20 K | σ² at 100 K | σ² at 200 K | σ² at 300 K | σ² at 450 K | σ² at 600 K | Correlation |
| --- | --- | --- | --- | --- | --- | --- | --- | --- | --- |
| Co–Re | 2.675 | 1 | 0.0017 | 0.0019 | 0.0027 | 0.0037 | 0.0052 | 0.0069 | 26% |
| Co–Re | 2.678 | 1 | 0.0018 | 0.0021 | 0.0031 | 0.0043 | 0.0062 | 0.0082 | 25% |
| Co–Re | 2.680 | 1 | 0.0018 | 0.0021 | 0.0031 | 0.0043 | 0.0063 | 0.0082 | 25% |
| Co–Re | 2.681 | 1 | 0.0017 | 0.0019 | 0.0027 | 0.0037 | 0.0053 | 0.0070 | 26% |
| Co–Re | 2.681 | 1 | 0.0018 | 0.0021 | 0.0031 | 0.0043 | 0.0062 | 0.0081 | 25% |
| Co–Re | 2.682 | 1 | 0.0018 | 0.0021 | 0.0031 | 0.0043 | 0.0062 | 0.0081 | 24% |
| Co–Re | 2.683 | 1 | 0.0017 | 0.0019 | 0.0027 | 0.0036 | 0.0052 | 0.0068 | 27% |
| Co–Re | 2.684 | 1 | 0.0017 | 0.0019 | 0.0027 | 0.0037 | 0.0053 | 0.0069 | 26% |
| Co–Re | 2.684 | 1 | 0.0017 | 0.0019 | 0.0027 | 0.0037 | 0.0053 | 0.0069 | 25% |
| Co–Re | 2.685 | 1 | 0.0017 | 0.0019 | 0.0027 | 0.0037 | 0.0053 | 0.0069 | 25% |
| Co–Re | 2.686 | 1 | 0.0019 | 0.0021 | 0.0032 | 0.0044 | 0.0063 | 0.0083 | 26% |
| Co–Re | 2.686 | 1 | 0.0017 | 0.0019 | 0.0027 | 0.0037 | 0.0052 | 0.0069 | 26% |
| Co–Re | 2.687 | 1 | 0.0017 | 0.0019 | 0.0027 | 0.0036 | 0.0052 | 0.0068 | 26% |
| Co–Re | 2.687 | 1 | 0.0017 | 0.0019 | 0.0027 | 0.0037 | 0.0053 | 0.0069 | 26% |
| Co–Re | 2.687 | 1 | 0.0019 | 0.0021 | 0.0032 | 0.0044 | 0.0063 | 0.0083 | 23% |
| Co–Re | 2.687 | 1 | 0.0017 | 0.0019 | 0.0027 | 0.0037 | 0.0053 | 0.0069 | 25% |
| Co–Re | 2.688 | 1 | 0.0018 | 0.0021 | 0.0031 | 0.0043 | 0.0062 | 0.0082 | 23% |
| Co–Re | 2.688 | 1 | 0.0019 | 0.0021 | 0.0031 | 0.0044 | 0.0063 | 0.0083 | 24% |
| Co–Re | 2.688 | 1 | 0.0017 | 0.0019 | 0.0027 | 0.0037 | 0.0053 | 0.0070 | 25% |
| Co–Re | 2.688 | 1 | 0.0017 | 0.0019 | 0.0027 | 0.0037 | 0.0053 | 0.0069 | 25% |
| Co–Re | 2.688 | 1 | 0.0017 | 0.0019 | 0.0027 | 0.0037 | 0.0053 | 0.0070 | 25% |
| Co–Re | 2.689 | 1 | 0.0019 | 0.0021 | 0.0031 | 0.0043 | 0.0063 | 0.0082 | 24% |
| Co–Re | 2.689 | 1 | 0.0017 | 0.0019 | 0.0027 | 0.0037 | 0.0053 | 0.0069 | 26% |
| Co–Re | 2.689 | 1 | 0.0017 | 0.0019 | 0.0027 | 0.0037 | 0.0053 | 0.0070 | 25% |
| Co–Re | 2.689 | 1 | 0.0017 | 0.0019 | 0.0027 | 0.0037 | 0.0053 | 0.0069 | 25% |
| Co–Re | 2.689 | 1 | 0.0017 | 0.0019 | 0.0027 | 0.0037 | 0.0053 | 0.0069 | 26% |
| Co–Re | 2.690 | 1 | 0.0019 | 0.0022 | 0.0032 | 0.0044 | 0.0064 | 0.0084 | 25% |
| Co–Re | 2.690 | 1 | 0.0018 | 0.0021 | 0.0031 | 0.0043 | 0.0062 | 0.0082 | 23% |
| Co–Re | 2.691 | 1 | 0.0019 | 0.0022 | 0.0032 | 0.0044 | 0.0064 | 0.0084 | 24% |
| Co–Re | 2.691 | 1 | 0.0017 | 0.0019 | 0.0027 | 0.0037 | 0.0054 | 0.0070 | 26% |
| Co–Re | 2.691 | 1 | 0.0019 | 0.0022 | 0.0032 | 0.0044 | 0.0064 | 0.0084 | 26% |
| Co–Re | 2.691 | 1 | 0.0018 | 0.0021 | 0.0031 | 0.0043 | 0.0063 | 0.0082 | 25% |
| Co–Re | 2.692 | 1 | 0.0017 | 0.0019 | 0.0028 | 0.0038 | 0.0054 | 0.0071 | 26% |
| Co–Re | 2.692 | 1 | 0.0019 | 0.0022 | 0.0032 | 0.0044 | 0.0064 | 0.0084 | 24% |
| Co–Re | 2.692 | 1 | 0.0019 | 0.0022 | 0.0032 | 0.0045 | 0.0065 | 0.0086 | 23% |
| Co–Re | 2.693 | 1 | 0.0018 | 0.0021 | 0.0031 | 0.0043 | 0.0062 | 0.0082 | 23% |
| Co–Re | 2.693 | 1 | 0.0017 | 0.0019 | 0.0027 | 0.0037 | 0.0054 | 0.0070 | 25% |
| Co–Re | 2.693 | 1 | 0.0019 | 0.0021 | 0.0032 | 0.0044 | 0.0063 | 0.0083 | 24% |
| Co–Re | 2.693 | 1 | 0.0019 | 0.0022 | 0.0032 | 0.0044 | 0.0064 | 0.0084 | 23% |
| Co–Re | 2.694 | 1 | 0.0017 | 0.0019 | 0.0027 | 0.0037 | 0.0054 | 0.0070 | 24% |
| Co–Re | 2.694 | 1 | 0.0019 | 0.0022 | 0.0032 | 0.0045 | 0.0064 | 0.0085 | 25% |
| Co–Re | 2.694 | 1 | 0.0019 | 0.0022 | 0.0032 | 0.0044 | 0.0064 | 0.0084 | 24% |
| Co–Re | 2.695 | 1 | 0.0019 | 0.0022 | 0.0032 | 0.0045 | 0.0065 | 0.0085 | 24% |
| Co–Re | 2.695 | 1 | 0.0017 | 0.0019 | 0.0027 | 0.0037 | 0.0053 | 0.0070 | 25% |
| Co–Re | 2.695 | 1 | 0.0018 | 0.0021 | 0.0031 | 0.0043 | 0.0062 | 0.0082 | 23% |
| Co–Re | 2.695 | 1 | 0.0019 | 0.0021 | 0.0031 | 0.0043 | 0.0063 | 0.0082 | 24% |
| Co–Re | 2.695 | 1 | 0.0017 | 0.0019 | 0.0027 | 0.0037 | 0.0053 | 0.0070 | 25% |
| Co–Re | 2.696 | 1 | 0.0019 | 0.0022 | 0.0032 | 0.0044 | 0.0064 | 0.0084 | 25% |
| Co–Re | 2.696 | 1 | 0.0017 | 0.0019 | 0.0028 | 0.0038 | 0.0054 | 0.0071 | 25% |
| Co–Re | 2.696 | 1 | 0.0017 | 0.0019 | 0.0027 | 0.0037 | 0.0054 | 0.0070 | 25% |
| Co–Re | 2.697 | 1 | 0.0019 | 0.0022 | 0.0032 | 0.0045 | 0.0064 | 0.0085 | 23% |
| Co–Re | 2.698 | 1 | 0.0019 | 0.0022 | 0.0032 | 0.0044 | 0.0064 | 0.0084 | 24% |
| Co–Re | 2.699 | 1 | 0.0018 | 0.0021 | 0.0031 | 0.0043 | 0.0062 | 0.0082 | 24% |
| Co–Re | 2.699 | 1 | 0.0017 | 0.0019 | 0.0027 | 0.0038 | 0.0054 | 0.0071 | 25% |
| Co–Re | 2.699 | 1 | 0.0019 | 0.0022 | 0.0032 | 0.0045 | 0.0065 | 0.0086 | 23% |
| Co–Re | 2.700 | 1 | 0.0019 | 0.0022 | 0.0032 | 0.0044 | 0.0064 | 0.0084 | 23% |
| Co–Re | 2.700 | 1 | 0.0019 | 0.0022 | 0.0033 | 0.0046 | 0.0066 | 0.0087 | 22% |
| Co–Re | 2.700 | 1 | 0.0019 | 0.0022 | 0.0033 | 0.0045 | 0.0066 | 0.0086 | 22% |
| Co–Re | 2.700 | 1 | 0.0019 | 0.0022 | 0.0032 | 0.0044 | 0.0064 | 0.0084 | 22% |
| Co–Re | 2.701 | 1 | 0.0019 | 0.0022 | 0.0032 | 0.0045 | 0.0065 | 0.0085 | 21% |
| Co–Re | 2.701 | 1 | 0.0019 | 0.0022 | 0.0032 | 0.0045 | 0.0065 | 0.0086 | 22% |
| Co–Re | 2.702 | 1 | 0.0019 | 0.0022 | 0.0032 | 0.0044 | 0.0064 | 0.0084 | 21% |
| Co–Re | 2.702 | 1 | 0.0019 | 0.0022 | 0.0032 | 0.0045 | 0.0065 | 0.0085 | 22% |
| Co–Re | 2.702 | 1 | 0.0019 | 0.0022 | 0.0032 | 0.0045 | 0.0065 | 0.0085 | 23% |
| Co–Re | 2.703 | 1 | 0.0019 | 0.0021 | 0.0032 | 0.0044 | 0.0063 | 0.0083 | 21% |
| Co–Re | 2.703 | 1 | 0.0019 | 0.0022 | 0.0032 | 0.0045 | 0.0065 | 0.0085 | 23% |
| Co–Re | 2.703 | 1 | 0.0019 | 0.0022 | 0.0032 | 0.0045 | 0.0065 | 0.0085 | 21% |
| Co–Re | 2.704 | 1 | 0.0019 | 0.0022 | 0.0032 | 0.0045 | 0.0065 | 0.0085 | 22% |
| Co–Re | 2.706 | 1 | 0.0019 | 0.0022 | 0.0033 | 0.0046 | 0.0066 | 0.0087 | 23% |
| Co–Re | 2.706 | 1 | 0.0019 | 0.0022 | 0.0033 | 0.0046 | 0.0066 | 0.0087 | 21% |
| Co–Re | 2.707 | 1 | 0.0019 | 0.0022 | 0.0032 | 0.0045 | 0.0065 | 0.0085 | 22% |
| Co–Re | 2.710 | 1 | 0.0017 | 0.0020 | 0.0028 | 0.0039 | 0.0055 | 0.0073 | 23% |
| Co–Re | 2.711 | 1 | 0.0017 | 0.0020 | 0.0028 | 0.0039 | 0.0055 | 0.0073 | 24% |
| Co–Re | 2.714 | 1 | 0.0019 | 0.0022 | 0.0032 | 0.0045 | 0.0065 | 0.0086 | 21% |
| Co–Re | 2.716 | 1 | 0.0019 | 0.0022 | 0.0033 | 0.0046 | 0.0066 | 0.0087 | 21% |
| Co–Re | 2.721 | 1 | 0.0019 | 0.0022 | 0.0033 | 0.0047 | 0.0067 | 0.0089 | 21% |
| Co–Re | 2.723 | 1 | 0.0018 | 0.0020 | 0.0029 | 0.0040 | 0.0058 | 0.0076 | 24% |
| Co–Re | 2.724 | 1 | 0.0018 | 0.0020 | 0.0029 | 0.0040 | 0.0057 | 0.0075 | 25% |
| Co–Re | 2.724 | 1 | 0.0018 | 0.0020 | 0.0029 | 0.0040 | 0.0057 | 0.0075 | 25% |
| Co–Re | 2.726 | 1 | 0.0018 | 0.0020 | 0.0029 | 0.0040 | 0.0058 | 0.0076 | 25% |
| Co–Re | 2.727 | 1 | 0.0018 | 0.0020 | 0.0029 | 0.0040 | 0.0058 | 0.0076 | 24% |
| Co–Re | 2.730 | 1 | 0.0018 | 0.0020 | 0.0029 | 0.0041 | 0.0059 | 0.0077 | 25% |
| Co–Re | 2.732 | 1 | 0.0018 | 0.0020 | 0.0029 | 0.0041 | 0.0059 | 0.0077 | 24% |
| Co–Re | 2.732 | 1 | 0.0018 | 0.0020 | 0.0029 | 0.0040 | 0.0058 | 0.0076 | 24% |
| Co–Re | 2.735 | 1 | 0.0018 | 0.0020 | 0.0029 | 0.0041 | 0.0059 | 0.0077 | 24% |
| Co–Re | 2.735 | 1 | 0.0018 | 0.0020 | 0.0029 | 0.0041 | 0.0059 | 0.0077 | 24% |
| Co–Re | 2.737 | 1 | 0.0018 | 0.0021 | 0.0030 | 0.0041 | 0.0060 | 0.0078 | 23% |
| Co–Re | 2.738 | 1 | 0.0018 | 0.0021 | 0.0030 | 0.0042 | 0.0060 | 0.0079 | 23% |
| Co–Re | 2.739 | 1 | 0.0018 | 0.0021 | 0.0030 | 0.0041 | 0.0060 | 0.0078 | 23% |
| Co–Re | 2.739 | 1 | 0.0018 | 0.0021 | 0.0030 | 0.0042 | 0.0060 | 0.0079 | 23% |
| Co–Re | 2.749 | 1 | 0.0018 | 0.0021 | 0.0031 | 0.0043 | 0.0062 | 0.0081 | 22% |
| Co–Re | 2.751 | 1 | 0.0018 | 0.0021 | 0.0031 | 0.0042 | 0.0061 | 0.0080 | 22% |
| Co–Re | 2.751 | 1 | 0.0018 | 0.0021 | 0.0031 | 0.0043 | 0.0062 | 0.0081 | 22% |
| Co–Re | 2.751 | 1 | 0.0018 | 0.0021 | 0.0031 | 0.0043 | 0.0061 | 0.0081 | 23% |
| Co–Re | 2.754 | 1 | 0.0018 | 0.0021 | 0.0031 | 0.0042 | 0.0061 | 0.0080 | 23% |
| Co–Re | 2.757 | 1 | 0.0018 | 0.0021 | 0.0031 | 0.0042 | 0.0061 | 0.0080 | 22% |
| Re–Re | 2.586 | 1 | 0.0010 | 0.0012 | 0.0017 | 0.0024 | 0.0035 | 0.0047 | 40% |
| Re–Re | 2.594 | 1 | 0.0010 | 0.0012 | 0.0018 | 0.0025 | 0.0036 | 0.0048 | 39% |
| Re–Re | 2.608 | 1 | 0.0010 | 0.0012 | 0.0018 | 0.0025 | 0.0036 | 0.0048 | 39% |
| Re–Re | 2.610 | 1 | 0.0010 | 0.0012 | 0.0018 | 0.0025 | 0.0037 | 0.0048 | 39% |
| Re–Re | 2.611 | 1 | 0.0010 | 0.0012 | 0.0018 | 0.0025 | 0.0037 | 0.0048 | 39% |
| Re–Re | 2.612 | 1 | 0.0010 | 0.0012 | 0.0018 | 0.0025 | 0.0037 | 0.0049 | 39% |
| Re–Re | 2.614 | 1 | 0.0010 | 0.0012 | 0.0018 | 0.0025 | 0.0036 | 0.0047 | 39% |
| Re–Re | 2.614 | 1 | 0.0010 | 0.0012 | 0.0018 | 0.0025 | 0.0036 | 0.0047 | 39% |
| Re–Re | 2.623 | 1 | 0.0010 | 0.0012 | 0.0018 | 0.0025 | 0.0036 | 0.0047 | 39% |
| Re–Re | 2.624 | 1 | 0.0010 | 0.0012 | 0.0019 | 0.0027 | 0.0040 | 0.0052 | 37% |
| Re–Re | 2.626 | 1 | 0.0010 | 0.0012 | 0.0018 | 0.0025 | 0.0037 | 0.0048 | 39% |
| Re–Re | 2.626 | 1 | 0.0010 | 0.0012 | 0.0018 | 0.0026 | 0.0037 | 0.0049 | 36% |
| Re–Re | 2.628 | 1 | 0.0010 | 0.0013 | 0.0020 | 0.0028 | 0.0040 | 0.0053 | 37% |
| Re–Re | 2.628 | 1 | 0.0010 | 0.0012 | 0.0018 | 0.0026 | 0.0037 | 0.0049 | 38% |
| Re–Re | 2.631 | 1 | 0.0010 | 0.0012 | 0.0019 | 0.0026 | 0.0038 | 0.0050 | 36% |
| Re–Re | 2.633 | 1 | 0.0010 | 0.0012 | 0.0018 | 0.0026 | 0.0038 | 0.0050 | 36% |
| Re–Re | 2.634 | 1 | 0.0010 | 0.0012 | 0.0019 | 0.0027 | 0.0039 | 0.0052 | 38% |
| Re–Re | 2.634 | 1 | 0.0010 | 0.0012 | 0.0018 | 0.0026 | 0.0037 | 0.0049 | 37% |
| Re–Re | 2.639 | 1 | 0.0010 | 0.0012 | 0.0018 | 0.0025 | 0.0037 | 0.0049 | 37% |
| Re–Re | 2.639 | 1 | 0.0010 | 0.0013 | 0.0019 | 0.0027 | 0.0040 | 0.0052 | 38% |
| Re–Re | 2.640 | 1 | 0.0010 | 0.0012 | 0.0019 | 0.0026 | 0.0038 | 0.0050 | 36% |
| Re–Re | 2.640 | 1 | 0.0010 | 0.0012 | 0.0018 | 0.0025 | 0.0037 | 0.0049 | 38% |
| Re–Re | 2.643 | 1 | 0.0010 | 0.0012 | 0.0019 | 0.0026 | 0.0038 | 0.0051 | 36% |
| Re–Re | 2.643 | 1 | 0.0010 | 0.0012 | 0.0018 | 0.0025 | 0.0037 | 0.0049 | 38% |
| Re–Re | 2.644 | 1 | 0.0010 | 0.0013 | 0.0019 | 0.0027 | 0.0040 | 0.0052 | 37% |
| Re–Re | 2.646 | 1 | 0.0010 | 0.0012 | 0.0018 | 0.0026 | 0.0037 | 0.0049 | 37% |
| Re–Re | 2.646 | 1 | 0.0010 | 0.0012 | 0.0019 | 0.0026 | 0.0038 | 0.0050 | 35% |
| Re–Re | 2.648 | 1 | 0.0010 | 0.0012 | 0.0019 | 0.0026 | 0.0038 | 0.0050 | 35% |
| Re–Re | 2.649 | 1 | 0.0011 | 0.0013 | 0.0020 | 0.0028 | 0.0041 | 0.0054 | 36% |
| Re–Re | 2.649 | 1 | 0.0010 | 0.0012 | 0.0019 | 0.0027 | 0.0039 | 0.0051 | 35% |
| Re–Re | 2.652 | 1 | 0.0011 | 0.0013 | 0.0021 | 0.0029 | 0.0043 | 0.0056 | 35% |
| Re–Re | 2.653 | 1 | 0.0010 | 0.0012 | 0.0019 | 0.0026 | 0.0038 | 0.0050 | 36% |
| Re–Re | 2.653 | 1 | 0.0010 | 0.0013 | 0.0019 | 0.0027 | 0.0040 | 0.0052 | 37% |
| Re–Re | 2.655 | 1 | 0.0010 | 0.0012 | 0.0019 | 0.0027 | 0.0039 | 0.0051 | 35% |
| Re–Re | 2.658 | 1 | 0.0010 | 0.0012 | 0.0019 | 0.0026 | 0.0038 | 0.0051 | 35% |
| Re–Re | 2.658 | 1 | 0.0010 | 0.0012 | 0.0019 | 0.0027 | 0.0039 | 0.0051 | 35% |
| Re–Re | 2.659 | 1 | 0.0010 | 0.0012 | 0.0019 | 0.0027 | 0.0039 | 0.0051 | 36% |
| Re–Re | 2.659 | 1 | 0.0011 | 0.0013 | 0.0021 | 0.0030 | 0.0043 | 0.0057 | 35% |
| Re–Re | 2.660 | 1 | 0.0010 | 0.0013 | 0.0019 | 0.0027 | 0.0040 | 0.0052 | 35% |
| Re–Re | 2.660 | 1 | 0.0011 | 0.0014 | 0.0021 | 0.0030 | 0.0044 | 0.0058 | 35% |
| Re–Re | 2.661 | 1 | 0.0010 | 0.0013 | 0.0020 | 0.0028 | 0.0040 | 0.0053 | 36% |
| Re–Re | 2.661 | 1 | 0.0011 | 0.0013 | 0.0020 | 0.0028 | 0.0041 | 0.0054 | 34% |
| Re–Re | 2.663 | 1 | 0.0010 | 0.0012 | 0.0019 | 0.0027 | 0.0039 | 0.0051 | 34% |
| Re–Re | 2.664 | 1 | 0.0011 | 0.0013 | 0.0020 | 0.0028 | 0.0041 | 0.0055 | 33% |
| Re–Re | 2.665 | 1 | 0.0010 | 0.0012 | 0.0019 | 0.0027 | 0.0039 | 0.0051 | 36% |
| Re–Re | 2.667 | 1 | 0.0010 | 0.0013 | 0.0019 | 0.0027 | 0.0040 | 0.0052 | 35% |
| Re–Re | 2.667 | 1 | 0.0011 | 0.0013 | 0.0020 | 0.0029 | 0.0042 | 0.0056 | 33% |
| Re–Re | 2.668 | 1 | 0.0010 | 0.0013 | 0.0019 | 0.0027 | 0.0040 | 0.0052 | 35% |
| Re–Re | 2.668 | 1 | 0.0010 | 0.0012 | 0.0019 | 0.0027 | 0.0040 | 0.0052 | 34% |
| Re–Re | 2.669 | 1 | 0.0011 | 0.0013 | 0.0021 | 0.0029 | 0.0042 | 0.0056 | 33% |
| Re–Re | 2.669 | 1 | 0.0010 | 0.0012 | 0.0019 | 0.0027 | 0.0039 | 0.0052 | 34% |
| Re–Re | 2.669 | 1 | 0.0011 | 0.0014 | 0.0022 | 0.0031 | 0.0045 | 0.0059 | 34% |
| Re–Re | 2.669 | 1 | 0.0010 | 0.0012 | 0.0019 | 0.0027 | 0.0039 | 0.0051 | 35% |
| Re–Re | 2.671 | 1 | 0.0010 | 0.0012 | 0.0019 | 0.0027 | 0.0039 | 0.0052 | 36% |
| Re–Re | 2.672 | 1 | 0.0010 | 0.0013 | 0.0019 | 0.0027 | 0.0040 | 0.0052 | 34% |
| Re–Re | 2.672 | 1 | 0.0010 | 0.0012 | 0.0019 | 0.0027 | 0.0040 | 0.0052 | 35% |
| Re–Re | 2.672 | 1 | 0.0011 | 0.0013 | 0.0021 | 0.0029 | 0.0043 | 0.0057 | 35% |
| Re–Re | 2.674 | 1 | 0.0011 | 0.0013 | 0.0021 | 0.0029 | 0.0043 | 0.0057 | 33% |
| Re–Re | 2.674 | 1 | 0.0010 | 0.0013 | 0.0019 | 0.0027 | 0.0040 | 0.0052 | 34% |
| Re–Re | 2.675 | 1 | 0.0011 | 0.0013 | 0.0021 | 0.0030 | 0.0043 | 0.0057 | 35% |
| Re–Re | 2.675 | 1 | 0.0011 | 0.0013 | 0.0021 | 0.0029 | 0.0043 | 0.0057 | 32% |
| Re–Re | 2.677 | 1 | 0.0011 | 0.0013 | 0.0020 | 0.0029 | 0.0042 | 0.0055 | 33% |
| Re–Re | 2.677 | 1 | 0.0011 | 0.0013 | 0.0021 | 0.0030 | 0.0043 | 0.0057 | 34% |
| Re–Re | 2.678 | 1 | 0.0010 | 0.0013 | 0.0019 | 0.0027 | 0.0040 | 0.0053 | 34% |
| Re–Re | 2.679 | 1 | 0.0011 | 0.0013 | 0.0020 | 0.0029 | 0.0042 | 0.0056 | 33% |
| Re–Re | 2.680 | 1 | 0.0011 | 0.0013 | 0.0020 | 0.0029 | 0.0042 | 0.0056 | 33% |
| Re–Re | 2.680 | 1 | 0.0011 | 0.0013 | 0.0021 | 0.0029 | 0.0042 | 0.0056 | 33% |
| Re–Re | 2.681 | 1 | 0.0010 | 0.0013 | 0.0020 | 0.0028 | 0.0040 | 0.0053 | 33% |
| Re–Re | 2.681 | 1 | 0.0011 | 0.0013 | 0.0020 | 0.0028 | 0.0041 | 0.0054 | 34% |
| Re–Re | 2.681 | 1 | 0.0010 | 0.0013 | 0.0019 | 0.0027 | 0.0040 | 0.0053 | 34% |
| Re–Re | 2.682 | 1 | 0.0011 | 0.0013 | 0.0020 | 0.0029 | 0.0042 | 0.0056 | 32% |
| Re–Re | 2.682 | 1 | 0.0011 | 0.0014 | 0.0021 | 0.0030 | 0.0044 | 0.0059 | 34% |
| Re–Re | 2.685 | 1 | 0.0010 | 0.0013 | 0.0020 | 0.0028 | 0.0041 | 0.0053 | 34% |
| Re–Re | 2.685 | 1 | 0.0011 | 0.0013 | 0.0021 | 0.0029 | 0.0042 | 0.0056 | 32% |
| Re–Re | 2.685 | 1 | 0.0011 | 0.0013 | 0.0020 | 0.0029 | 0.0042 | 0.0055 | 32% |
| Re–Re | 2.686 | 1 | 0.0011 | 0.0013 | 0.0021 | 0.0030 | 0.0043 | 0.0057 | 33% |
| Re–Re | 2.688 | 1 | 0.0011 | 0.0013 | 0.0021 | 0.0029 | 0.0042 | 0.0056 | 32% |
| Re–Re | 2.688 | 1 | 0.0011 | 0.0013 | 0.0020 | 0.0029 | 0.0042 | 0.0056 | 32% |
| Re–Re | 2.688 | 1 | 0.0010 | 0.0013 | 0.0020 | 0.0028 | 0.0040 | 0.0053 | 33% |
| Re–Re | 2.688 | 1 | 0.0011 | 0.0013 | 0.0021 | 0.0030 | 0.0043 | 0.0057 | 33% |
| Re–Re | 2.690 | 1 | 0.0011 | 0.0013 | 0.0020 | 0.0028 | 0.0041 | 0.0054 | 34% |
| Re–Re | 2.690 | 1 | 0.0011 | 0.0013 | 0.0020 | 0.0028 | 0.0041 | 0.0054 | 33% |
| Re–Re | 2.690 | 1 | 0.0011 | 0.0013 | 0.0020 | 0.0028 | 0.0041 | 0.0055 | 32% |
| Re–Re | 2.690 | 1 | 0.0010 | 0.0013 | 0.0020 | 0.0028 | 0.0041 | 0.0054 | 33% |
| Re–Re | 2.691 | 1 | 0.0011 | 0.0013 | 0.0021 | 0.0030 | 0.0043 | 0.0057 | 32% |
| Re–Re | 2.691 | 1 | 0.0010 | 0.0013 | 0.0020 | 0.0028 | 0.0041 | 0.0054 | 31% |
| Re–Re | 2.692 | 1 | 0.0011 | 0.0013 | 0.0020 | 0.0029 | 0.0042 | 0.0056 | 31% |
| Re–Re | 2.693 | 1 | 0.0010 | 0.0013 | 0.0020 | 0.0028 | 0.0041 | 0.0054 | 30% |
| Re–Re | 2.693 | 1 | 0.0011 | 0.0013 | 0.0020 | 0.0029 | 0.0042 | 0.0055 | 33% |
| Re–Re | 2.695 | 1 | 0.0011 | 0.0013 | 0.0020 | 0.0028 | 0.0041 | 0.0054 | 33% |
| Re–Re | 2.697 | 1 | 0.0011 | 0.0013 | 0.0020 | 0.0029 | 0.0042 | 0.0055 | 31% |
| Re–Re | 2.697 | 1 | 0.0011 | 0.0013 | 0.0020 | 0.0028 | 0.0041 | 0.0055 | 33% |
| Re–Re | 2.698 | 1 | 0.0011 | 0.0013 | 0.0021 | 0.0029 | 0.0042 | 0.0056 | 32% |
| Re–Re | 2.698 | 1 | 0.0011 | 0.0013 | 0.0021 | 0.0030 | 0.0043 | 0.0057 | 32% |
| Re–Re | 2.699 | 1 | 0.0011 | 0.0013 | 0.0020 | 0.0028 | 0.0041 | 0.0054 | 30% |
| Re–Re | 2.700 | 1 | 0.0011 | 0.0013 | 0.0020 | 0.0029 | 0.0042 | 0.0056 | 32% |
| Re–Re | 2.700 | 1 | 0.0011 | 0.0013 | 0.0020 | 0.0029 | 0.0042 | 0.0055 | 30% |
| Re–Re | 2.701 | 1 | 0.0010 | 0.0013 | 0.0020 | 0.0028 | 0.0040 | 0.0053 | 32% |
| Re–Re | 2.703 | 1 | 0.0011 | 0.0013 | 0.0020 | 0.0029 | 0.0042 | 0.0055 | 31% |
| Re–Re | 2.703 | 1 | 0.0011 | 0.0013 | 0.0020 | 0.0029 | 0.0042 | 0.0056 | 31% |
| Re–Re | 2.703 | 1 | 0.0011 | 0.0013 | 0.0020 | 0.0028 | 0.0041 | 0.0054 | 32% |
| Re–Re | 2.704 | 1 | 0.0011 | 0.0013 | 0.0021 | 0.0029 | 0.0043 | 0.0056 | 31% |
| Re–Re | 2.704 | 1 | 0.0011 | 0.0013 | 0.0020 | 0.0028 | 0.0041 | 0.0054 | 31% |
| Re–Re | 2.705 | 1 | 0.0011 | 0.0013 | 0.0021 | 0.0030 | 0.0044 | 0.0058 | 32% |
| Re–Re | 2.705 | 1 | 0.0011 | 0.0014 | 0.0021 | 0.0030 | 0.0044 | 0.0058 | 32% |
| Re–Re | 2.706 | 1 | 0.0011 | 0.0013 | 0.0020 | 0.0029 | 0.0042 | 0.0055 | 31% |
| Re–Re | 2.706 | 1 | 0.0011 | 0.0013 | 0.0021 | 0.0030 | 0.0043 | 0.0057 | 31% |
| Re–Re | 2.707 | 1 | 0.0010 | 0.0013 | 0.0020 | 0.0028 | 0.0041 | 0.0054 | 30% |
| Re–Re | 2.707 | 1 | 0.0011 | 0.0013 | 0.0020 | 0.0028 | 0.0041 | 0.0055 | 32% |
| Re–Re | 2.712 | 1 | 0.0011 | 0.0014 | 0.0023 | 0.0032 | 0.0047 | 0.0062 | 29% |
| Re–Re | 2.713 | 1 | 0.0011 | 0.0014 | 0.0023 | 0.0033 | 0.0048 | 0.0063 | 29% |
| Re–Re | 2.713 | 1 | 0.0011 | 0.0013 | 0.0021 | 0.0029 | 0.0043 | 0.0056 | 30% |
| Re–Re | 2.713 | 1 | 0.0011 | 0.0013 | 0.0021 | 0.0029 | 0.0043 | 0.0057 | 31% |
| Re–Re | 2.714 | 1 | 0.0011 | 0.0013 | 0.0020 | 0.0028 | 0.0041 | 0.0055 | 30% |
| Re–Re | 2.714 | 1 | 0.0011 | 0.0014 | 0.0022 | 0.0031 | 0.0045 | 0.0060 | 28% |
| Re–Re | 2.717 | 1 | 0.0011 | 0.0013 | 0.0021 | 0.0029 | 0.0042 | 0.0056 | 29% |
| Re–Re | 2.718 | 1 | 0.0011 | 0.0014 | 0.0022 | 0.0031 | 0.0045 | 0.0060 | 28% |
| Re–Re | 2.718 | 1 | 0.0012 | 0.0015 | 0.0023 | 0.0033 | 0.0049 | 0.0065 | 29% |
| Re–Re | 2.721 | 1 | 0.0011 | 0.0014 | 0.0023 | 0.0032 | 0.0047 | 0.0063 | 30% |
| Re–Re | 2.721 | 1 | 0.0011 | 0.0013 | 0.0021 | 0.0030 | 0.0043 | 0.0057 | 30% |
| Re–Re | 2.721 | 1 | 0.0011 | 0.0013 | 0.0021 | 0.0030 | 0.0044 | 0.0057 | 30% |
| Re–Re | 2.721 | 1 | 0.0011 | 0.0014 | 0.0023 | 0.0032 | 0.0047 | 0.0062 | 30% |
| Re–Re | 2.722 | 1 | 0.0011 | 0.0014 | 0.0022 | 0.0032 | 0.0046 | 0.0061 | 30% |
| Re–Re | 2.723 | 1 | 0.0011 | 0.0013 | 0.0021 | 0.0029 | 0.0043 | 0.0056 | 29% |
| Re–Re | 2.723 | 1 | 0.0011 | 0.0013 | 0.0021 | 0.0029 | 0.0043 | 0.0056 | 31% |
| Re–Re | 2.725 | 1 | 0.0011 | 0.0014 | 0.0021 | 0.0030 | 0.0044 | 0.0058 | 29% |
| Re–Re | 2.725 | 1 | 0.0011 | 0.0014 | 0.0021 | 0.0030 | 0.0044 | 0.0059 | 29% |
| Re–Re | 2.726 | 1 | 0.0011 | 0.0014 | 0.0022 | 0.0031 | 0.0045 | 0.0059 | 28% |
| Re–Re | 2.727 | 1 | 0.0011 | 0.0014 | 0.0023 | 0.0032 | 0.0047 | 0.0062 | 29% |
| Re–Re | 2.727 | 1 | 0.0011 | 0.0014 | 0.0023 | 0.0033 | 0.0048 | 0.0063 | 29% |
| Re–Re | 2.730 | 1 | 0.0011 | 0.0014 | 0.0022 | 0.0031 | 0.0046 | 0.0061 | 30% |
| Re–Re | 2.730 | 1 | 0.0011 | 0.0014 | 0.0022 | 0.0031 | 0.0046 | 0.0061 | 28% |
| Re–Re | 2.731 | 1 | 0.0011 | 0.0014 | 0.0023 | 0.0033 | 0.0048 | 0.0063 | 29% |
| Re–Re | 2.733 | 1 | 0.0011 | 0.0014 | 0.0023 | 0.0032 | 0.0047 | 0.0062 | 30% |
| Re–Re | 2.735 | 1 | 0.0011 | 0.0014 | 0.0022 | 0.0032 | 0.0046 | 0.0061 | 28% |
| Re–Re | 2.736 | 1 | 0.0011 | 0.0014 | 0.0022 | 0.0031 | 0.0046 | 0.0060 | 27% |
| Re–Re | 2.737 | 1 | 0.0011 | 0.0014 | 0.0021 | 0.0030 | 0.0044 | 0.0058 | 27% |
| Re–Re | 2.738 | 1 | 0.0011 | 0.0014 | 0.0021 | 0.0030 | 0.0044 | 0.0059 | 26% |
| Re–Re | 2.739 | 1 | 0.0011 | 0.0014 | 0.0023 | 0.0033 | 0.0048 | 0.0064 | 29% |
| Re–Re | 2.744 | 1 | 0.0011 | 0.0014 | 0.0022 | 0.0031 | 0.0045 | 0.0059 | 27% |
| Re–Re | 2.746 | 1 | 0.0011 | 0.0013 | 0.0021 | 0.0029 | 0.0043 | 0.0057 | 26% |
| Re–Re | 2.747 | 1 | 0.0011 | 0.0013 | 0.0021 | 0.0030 | 0.0044 | 0.0058 | 27% |
| Re–Re | 2.748 | 1 | 0.0011 | 0.0013 | 0.0021 | 0.0029 | 0.0043 | 0.0057 | 27% |
| Re–Re | 2.749 | 1 | 0.0011 | 0.0014 | 0.0022 | 0.0032 | 0.0046 | 0.0061 | 27% |
| Re–Re | 2.750 | 1 | 0.0011 | 0.0014 | 0.0021 | 0.0030 | 0.0044 | 0.0058 | 26% |
| Re–Re | 2.750 | 1 | 0.0011 | 0.0014 | 0.0022 | 0.0031 | 0.0045 | 0.0059 | 28% |
| Re–Re | 2.751 | 1 | 0.0011 | 0.0014 | 0.0022 | 0.0032 | 0.0047 | 0.0062 | 27% |
| Re–Re | 2.752 | 1 | 0.0011 | 0.0014 | 0.0021 | 0.0030 | 0.0044 | 0.0058 | 25% |
| Re–Re | 2.756 | 1 | 0.0012 | 0.0015 | 0.0024 | 0.0034 | 0.0050 | 0.0067 | 25% |
| Re–Re | 2.756 | 1 | 0.0011 | 0.0014 | 0.0022 | 0.0031 | 0.0046 | 0.0061 | 27% |
| Re–Re | 2.758 | 1 | 0.0011 | 0.0013 | 0.0021 | 0.0029 | 0.0043 | 0.0056 | 27% |
| Re–Re | 2.759 | 1 | 0.0011 | 0.0014 | 0.0022 | 0.0031 | 0.0045 | 0.0059 | 26% |
| Re–Re | 2.761 | 1 | 0.0012 | 0.0015 | 0.0024 | 0.0034 | 0.0050 | 0.0066 | 25% |
| Re–Re | 2.761 | 1 | 0.0011 | 0.0015 | 0.0023 | 0.0033 | 0.0049 | 0.0064 | 24% |
| Re–Re | 2.762 | 1 | 0.0011 | 0.0014 | 0.0022 | 0.0031 | 0.0045 | 0.0060 | 25% |
| Re–Re | 2.765 | 1 | 0.0011 | 0.0014 | 0.0021 | 0.0030 | 0.0044 | 0.0059 | 26% |
| Re–Re | 2.769 | 1 | 0.0012 | 0.0015 | 0.0024 | 0.0034 | 0.0050 | 0.0067 | 25% |
| Re–Re | 2.771 | 1 | 0.0011 | 0.0014 | 0.0022 | 0.0032 | 0.0047 | 0.0062 | 25% |
| Re–Re | 2.771 | 1 | 0.0011 | 0.0014 | 0.0023 | 0.0032 | 0.0047 | 0.0062 | 24% |
| Re–Re | 2.772 | 1 | 0.0011 | 0.0014 | 0.0022 | 0.0031 | 0.0046 | 0.0060 | 25% |
| Re–Re | 2.775 | 1 | 0.0012 | 0.0015 | 0.0024 | 0.0035 | 0.0051 | 0.0067 | 24% |
| Re–Re | 2.778 | 1 | 0.0012 | 0.0015 | 0.0025 | 0.0035 | 0.0051 | 0.0068 | 24% |
| Re–Re | 2.781 | 1 | 0.0012 | 0.0015 | 0.0025 | 0.0036 | 0.0052 | 0.0069 | 24% |
| Re–Re | 2.782 | 1 | 0.0011 | 0.0015 | 0.0023 | 0.0033 | 0.0049 | 0.0064 | 23% |
| Re–Re | 2.784 | 1 | 0.0011 | 0.0014 | 0.0022 | 0.0032 | 0.0047 | 0.0062 | 25% |
| Re–Re | 2.784 | 1 | 0.0011 | 0.0014 | 0.0023 | 0.0032 | 0.0047 | 0.0062 | 24% |
| Re–Re | 2.789 | 1 | 0.0011 | 0.0014 | 0.0023 | 0.0033 | 0.0048 | 0.0063 | 21% |
| Re–Re | 2.791 | 1 | 0.0012 | 0.0015 | 0.0025 | 0.0035 | 0.0052 | 0.0068 | 24% |
| Re–Re | 2.796 | 1 | 0.0011 | 0.0014 | 0.0023 | 0.0033 | 0.0048 | 0.0063 | 21% |
| Re–Re | 2.798 | 1 | 0.0011 | 0.0014 | 0.0023 | 0.0032 | 0.0048 | 0.0063 | 21% |
| Re–Re | 2.800 | 1 | 0.0012 | 0.0015 | 0.0025 | 0.0036 | 0.0053 | 0.0070 | 23% |
| Re–Re | 2.804 | 1 | 0.0011 | 0.0014 | 0.0022 | 0.0032 | 0.0046 | 0.0061 | 21% |
| Re–Re | 2.805 | 1 | 0.0011 | 0.0014 | 0.0023 | 0.0032 | 0.0048 | 0.0063 | 21% |
| Re–Re | 2.808 | 1 | 0.0011 | 0.0015 | 0.0024 | 0.0034 | 0.0050 | 0.0066 | 19% |
| Re–Re | 2.809 | 1 | 0.0012 | 0.0015 | 0.0024 | 0.0035 | 0.0051 | 0.0067 | 19% |
| Re–Re | 2.811 | 1 | 0.0011 | 0.0014 | 0.0022 | 0.0031 | 0.0046 | 0.0061 | 21% |
| Re–Re | 2.817 | 1 | 0.0011 | 0.0015 | 0.0024 | 0.0034 | 0.0049 | 0.0065 | 20% |
| Re–Re | 2.818 | 1 | 0.0012 | 0.0015 | 0.0025 | 0.0036 | 0.0052 | 0.0069 | 18% |
| Re–Re | 2.825 | 1 | 0.0012 | 0.0015 | 0.0024 | 0.0034 | 0.0050 | 0.0066 | 19% |
| Re–Re | 2.825 | 1 | 0.0012 | 0.0015 | 0.0024 | 0.0034 | 0.0051 | 0.0067 | 18% |
| Re–Re | 2.831 | 1 | 0.0012 | 0.0015 | 0.0024 | 0.0035 | 0.0051 | 0.0067 | 18% |
| Re–Re | 2.833 | 1 | 0.0012 | 0.0015 | 0.0025 | 0.0036 | 0.0052 | 0.0069 | 18% |
| Re–Re | 2.836 | 1 | 0.0012 | 0.0015 | 0.0024 | 0.0034 | 0.0050 | 0.0066 | 19% |
| Re–Re | 2.837 | 1 | 0.0012 | 0.0015 | 0.0024 | 0.0035 | 0.0051 | 0.0067 | 18% |
| Re–Re | 2.841 | 1 | 0.0012 | 0.0015 | 0.0025 | 0.0035 | 0.0052 | 0.0069 | 18% |
| Re–Re | 2.842 | 1 | 0.0012 | 0.0015 | 0.0024 | 0.0035 | 0.0051 | 0.0067 | 18% |
| Re–Re | 2.896 | 1 | 0.0012 | 0.0015 | 0.0025 | 0.0036 | 0.0052 | 0.0069 | 13% |
| Re–Re | 2.898 | 1 | 0.0012 | 0.0016 | 0.0026 | 0.0037 | 0.0054 | 0.0071 | 12% |
| Re–Re | 2.900 | 1 | 0.0012 | 0.0016 | 0.0026 | 0.0037 | 0.0054 | 0.0071 | 13% |
| Re–Re | 2.909 | 1 | 0.0012 | 0.0016 | 0.0026 | 0.0038 | 0.0055 | 0.0073 | 12% |
| Re–Re | 2.910 | 1 | 0.0012 | 0.0015 | 0.0025 | 0.0036 | 0.0053 | 0.0069 | 13% |
| Re–Re | 2.917 | 1 | 0.0012 | 0.0016 | 0.0026 | 0.0037 | 0.0054 | 0.0071 | 12% |
| Re–Au | 2.723 | 1 | 0.0010 | 0.0011 | 0.0017 | 0.0024 | 0.0035 | 0.0047 | 37% |
| Re–Au | 2.724 | 1 | 0.0010 | 0.0011 | 0.0017 | 0.0024 | 0.0035 | 0.0046 | 37% |
| Re–Au | 2.728 | 1 | 0.0010 | 0.0011 | 0.0017 | 0.0025 | 0.0036 | 0.0047 | 37% |
| Re–Au | 2.728 | 1 | 0.0010 | 0.0012 | 0.0018 | 0.0025 | 0.0036 | 0.0047 | 36% |
| Re–Au | 2.728 | 1 | 0.0010 | 0.0012 | 0.0018 | 0.0025 | 0.0036 | 0.0047 | 36% |
| Re–Au | 2.729 | 1 | 0.0010 | 0.0011 | 0.0017 | 0.0025 | 0.0036 | 0.0047 | 38% |
| Re–Au | 2.731 | 1 | 0.0010 | 0.0012 | 0.0018 | 0.0025 | 0.0036 | 0.0048 | 36% |
| Re–Au | 2.732 | 1 | 0.0010 | 0.0012 | 0.0018 | 0.0025 | 0.0036 | 0.0048 | 38% |
| Re–Au | 2.733 | 1 | 0.0010 | 0.0012 | 0.0019 | 0.0027 | 0.0039 | 0.0051 | 38% |
| Re–Au | 2.734 | 1 | 0.0010 | 0.0012 | 0.0018 | 0.0025 | 0.0036 | 0.0048 | 37% |
| Re–Au | 2.735 | 1 | 0.0010 | 0.0012 | 0.0018 | 0.0025 | 0.0037 | 0.0049 | 37% |
| Re–Au | 2.737 | 1 | 0.0010 | 0.0012 | 0.0018 | 0.0025 | 0.0037 | 0.0048 | 37% |
| Re–Au | 2.740 | 1 | 0.0010 | 0.0012 | 0.0018 | 0.0025 | 0.0037 | 0.0048 | 36% |
| Re–Au | 2.742 | 1 | 0.0010 | 0.0013 | 0.0019 | 0.0027 | 0.0040 | 0.0053 | 37% |
| Re–Au | 2.743 | 1 | 0.0010 | 0.0012 | 0.0018 | 0.0026 | 0.0037 | 0.0049 | 36% |
| Re–Au | 2.744 | 1 | 0.0010 | 0.0012 | 0.0018 | 0.0026 | 0.0038 | 0.0050 | 35% |
| Re–Au | 2.744 | 1 | 0.0010 | 0.0013 | 0.0020 | 0.0028 | 0.0040 | 0.0053 | 37% |
| Re–Au | 2.745 | 1 | 0.0010 | 0.0012 | 0.0019 | 0.0027 | 0.0040 | 0.0053 | 36% |
| Re–Au | 2.746 | 1 | 0.0010 | 0.0012 | 0.0018 | 0.0026 | 0.0038 | 0.0050 | 34% |
| Re–Au | 2.746 | 1 | 0.0010 | 0.0013 | 0.0019 | 0.0028 | 0.0040 | 0.0053 | 36% |
| Re–Au | 2.746 | 1 | 0.0010 | 0.0013 | 0.0020 | 0.0028 | 0.0041 | 0.0054 | 37% |
| Re–Au | 2.747 | 1 | 0.0010 | 0.0013 | 0.0020 | 0.0028 | 0.0040 | 0.0053 | 35% |
| Re–Au | 2.747 | 1 | 0.0010 | 0.0013 | 0.0019 | 0.0027 | 0.0040 | 0.0053 | 36% |
| Re–Au | 2.748 | 1 | 0.0010 | 0.0013 | 0.0020 | 0.0028 | 0.0041 | 0.0054 | 36% |
| Re–Au | 2.748 | 1 | 0.0010 | 0.0013 | 0.0020 | 0.0028 | 0.0041 | 0.0054 | 37% |
| Re–Au | 2.748 | 1 | 0.0010 | 0.0013 | 0.0020 | 0.0028 | 0.0041 | 0.0054 | 36% |
| Re–Au | 2.749 | 1 | 0.0010 | 0.0013 | 0.0020 | 0.0028 | 0.0041 | 0.0054 | 35% |
| Re–Au | 2.749 | 1 | 0.0010 | 0.0013 | 0.0020 | 0.0028 | 0.0041 | 0.0054 | 36% |
| Re–Au | 2.749 | 1 | 0.0010 | 0.0013 | 0.0020 | 0.0028 | 0.0041 | 0.0054 | 36% |
| Re–Au | 2.749 | 1 | 0.0010 | 0.0012 | 0.0019 | 0.0026 | 0.0038 | 0.0050 | 34% |
| Re–Au | 2.749 | 1 | 0.0010 | 0.0013 | 0.0019 | 0.0028 | 0.0040 | 0.0053 | 34% |
| Re–Au | 2.749 | 1 | 0.0010 | 0.0013 | 0.0020 | 0.0028 | 0.0040 | 0.0053 | 35% |
| Re–Au | 2.749 | 1 | 0.0010 | 0.0012 | 0.0018 | 0.0026 | 0.0038 | 0.0050 | 34% |
| Re–Au | 2.750 | 1 | 0.0010 | 0.0012 | 0.0019 | 0.0026 | 0.0038 | 0.0050 | 34% |
| Re–Au | 2.750 | 1 | 0.0010 | 0.0013 | 0.0020 | 0.0028 | 0.0040 | 0.0053 | 34% |
| Re–Au | 2.750 | 1 | 0.0010 | 0.0013 | 0.0020 | 0.0028 | 0.0041 | 0.0054 | 36% |
| Re–Au | 2.750 | 1 | 0.0010 | 0.0013 | 0.0020 | 0.0028 | 0.0040 | 0.0053 | 36% |
| Re–Au | 2.750 | 1 | 0.0010 | 0.0013 | 0.0020 | 0.0028 | 0.0040 | 0.0053 | 36% |
| Re–Au | 2.750 | 1 | 0.0010 | 0.0013 | 0.0020 | 0.0028 | 0.0041 | 0.0054 | 35% |
| Re–Au | 2.750 | 1 | 0.0010 | 0.0013 | 0.0020 | 0.0028 | 0.0041 | 0.0054 | 35% |
| Re–Au | 2.751 | 1 | 0.0010 | 0.0013 | 0.0020 | 0.0028 | 0.0041 | 0.0054 | 35% |
| Re–Au | 2.751 | 1 | 0.0010 | 0.0013 | 0.0020 | 0.0028 | 0.0041 | 0.0054 | 37% |
| Re–Au | 2.751 | 1 | 0.0010 | 0.0013 | 0.0020 | 0.0028 | 0.0041 | 0.0054 | 37% |
| Re–Au | 2.751 | 1 | 0.0010 | 0.0013 | 0.0020 | 0.0028 | 0.0040 | 0.0053 | 36% |
| Re–Au | 2.751 | 1 | 0.0010 | 0.0013 | 0.0020 | 0.0028 | 0.0041 | 0.0054 | 37% |
| Re–Au | 2.752 | 1 | 0.0010 | 0.0012 | 0.0019 | 0.0026 | 0.0038 | 0.0050 | 33% |
| Re–Au | 2.752 | 1 | 0.0010 | 0.0013 | 0.0020 | 0.0028 | 0.0041 | 0.0054 | 35% |
| Re–Au | 2.753 | 1 | 0.0010 | 0.0013 | 0.0020 | 0.0028 | 0.0041 | 0.0054 | 35% |
| Re–Au | 2.753 | 1 | 0.0010 | 0.0013 | 0.0020 | 0.0028 | 0.0041 | 0.0054 | 33% |
| Re–Au | 2.754 | 1 | 0.0010 | 0.0013 | 0.0020 | 0.0028 | 0.0041 | 0.0055 | 33% |
| Re–Au | 2.754 | 1 | 0.0010 | 0.0013 | 0.0020 | 0.0028 | 0.0041 | 0.0054 | 35% |
| Re–Au | 2.754 | 1 | 0.0010 | 0.0013 | 0.0020 | 0.0028 | 0.0041 | 0.0055 | 36% |
| Re–Au | 2.754 | 1 | 0.0010 | 0.0013 | 0.0020 | 0.0028 | 0.0041 | 0.0054 | 35% |
| Re–Au | 2.755 | 1 | 0.0010 | 0.0013 | 0.0020 | 0.0028 | 0.0041 | 0.0054 | 32% |
| Re–Au | 2.756 | 1 | 0.0010 | 0.0013 | 0.0020 | 0.0028 | 0.0041 | 0.0054 | 33% |
| Re–Au | 2.757 | 1 | 0.0010 | 0.0013 | 0.0020 | 0.0028 | 0.0041 | 0.0054 | 33% |
| Re–Au | 2.757 | 1 | 0.0010 | 0.0013 | 0.0020 | 0.0028 | 0.0041 | 0.0054 | 32% |
| Re–Au | 2.758 | 1 | 0.0010 | 0.0013 | 0.0020 | 0.0029 | 0.0042 | 0.0055 | 33% |
| Re–Au | 2.758 | 1 | 0.0010 | 0.0012 | 0.0019 | 0.0026 | 0.0039 | 0.0051 | 33% |
| Re–Au | 2.759 | 1 | 0.0010 | 0.0013 | 0.0020 | 0.0029 | 0.0042 | 0.0055 | 34% |
| Re–Au | 2.760 | 1 | 0.0010 | 0.0013 | 0.0020 | 0.0028 | 0.0042 | 0.0055 | 33% |
| Re–Au | 2.760 | 1 | 0.0010 | 0.0013 | 0.0020 | 0.0028 | 0.0042 | 0.0055 | 34% |
| Re–Au | 2.761 | 1 | 0.0010 | 0.0013 | 0.0020 | 0.0028 | 0.0042 | 0.0055 | 34% |
| Re–Au | 2.762 | 1 | 0.0011 | 0.0013 | 0.0021 | 0.0029 | 0.0043 | 0.0056 | 35% |
| Re–Au | 2.762 | 1 | 0.0010 | 0.0013 | 0.0020 | 0.0028 | 0.0041 | 0.0053 | 35% |
| Re–Au | 2.763 | 1 | 0.0010 | 0.0013 | 0.0020 | 0.0029 | 0.0042 | 0.0056 | 33% |
| Re–Au | 2.763 | 1 | 0.0010 | 0.0013 | 0.0020 | 0.0029 | 0.0042 | 0.0055 | 34% |
| Re–Au | 2.765 | 1 | 0.0011 | 0.0013 | 0.0021 | 0.0029 | 0.0043 | 0.0057 | 34% |
| Re–Au | 2.766 | 1 | 0.0011 | 0.0013 | 0.0021 | 0.0029 | 0.0043 | 0.0056 | 34% |
| Re–Au | 2.766 | 1 | 0.0010 | 0.0013 | 0.0020 | 0.0028 | 0.0041 | 0.0054 | 34% |
| Re–Au | 2.774 | 1 | 0.0010 | 0.0013 | 0.0020 | 0.0029 | 0.0042 | 0.0055 | 35% |
| Re–Au | 2.775 | 1 | 0.0010 | 0.0013 | 0.0020 | 0.0029 | 0.0042 | 0.0055 | 33% |
| Re–Au | 2.775 | 1 | 0.0010 | 0.0013 | 0.0020 | 0.0029 | 0.0042 | 0.0055 | 34% |
| Re–Au | 2.776 | 1 | 0.0011 | 0.0013 | 0.0020 | 0.0029 | 0.0042 | 0.0056 | 35% |
| Re–Au | 2.778 | 1 | 0.0010 | 0.0013 | 0.0020 | 0.0029 | 0.0042 | 0.0056 | 32% |
| Re–Au | 2.779 | 1 | 0.0011 | 0.0013 | 0.0020 | 0.0029 | 0.0042 | 0.0056 | 33% |
| Re–Au | 2.781 | 1 | 0.0011 | 0.0013 | 0.0021 | 0.0029 | 0.0043 | 0.0056 | 34% |
| Re–Au | 2.783 | 1 | 0.0011 | 0.0013 | 0.0021 | 0.0029 | 0.0043 | 0.0057 | 33% |
| Re–Au | 2.783 | 1 | 0.0011 | 0.0013 | 0.0021 | 0.0030 | 0.0043 | 0.0057 | 33% |
| Re–Au | 2.783 | 1 | 0.0011 | 0.0013 | 0.0021 | 0.0030 | 0.0044 | 0.0057 | 32% |
| Re–Au | 2.784 | 1 | 0.0011 | 0.0013 | 0.0021 | 0.0030 | 0.0043 | 0.0057 | 33% |
| Re–Au | 2.784 | 1 | 0.0011 | 0.0013 | 0.0021 | 0.0029 | 0.0043 | 0.0057 | 33% |
| Re–Au | 2.786 | 1 | 0.0011 | 0.0013 | 0.0021 | 0.0030 | 0.0044 | 0.0058 | 33% |
| Re–Au | 2.787 | 1 | 0.0011 | 0.0013 | 0.0021 | 0.0030 | 0.0043 | 0.0057 | 33% |
| Re–Au | 2.789 | 1 | 0.0011 | 0.0013 | 0.0021 | 0.0030 | 0.0044 | 0.0058 | 32% |
| Re–Au | 2.789 | 1 | 0.0011 | 0.0013 | 0.0021 | 0.0030 | 0.0044 | 0.0058 | 32% |
| Re–Au | 2.790 | 1 | 0.0011 | 0.0013 | 0.0021 | 0.0030 | 0.0044 | 0.0058 | 31% |
| Re–Au | 2.791 | 1 | 0.0011 | 0.0013 | 0.0021 | 0.0030 | 0.0044 | 0.0058 | 31% |
| Re–Au | 2.792 | 1 | 0.0011 | 0.0014 | 0.0022 | 0.0031 | 0.0045 | 0.0059 | 31% |
| Re–Au | 2.792 | 1 | 0.0011 | 0.0014 | 0.0021 | 0.0030 | 0.0045 | 0.0059 | 31% |
| Re–Au | 2.792 | 1 | 0.0011 | 0.0013 | 0.0021 | 0.0030 | 0.0044 | 0.0058 | 32% |
| Re–Au | 2.793 | 1 | 0.0011 | 0.0013 | 0.0021 | 0.0030 | 0.0044 | 0.0058 | 31% |
| Re–Au | 2.797 | 1 | 0.0011 | 0.0014 | 0.0022 | 0.0031 | 0.0045 | 0.0059 | 30% |
| Re–Au | 2.797 | 1 | 0.0011 | 0.0013 | 0.0021 | 0.0030 | 0.0044 | 0.0059 | 31% |
| Re–Au | 2.799 | 1 | 0.0011 | 0.0014 | 0.0022 | 0.0031 | 0.0045 | 0.0059 | 31% |
| Re–Au | 2.802 | 1 | 0.0011 | 0.0014 | 0.0022 | 0.0031 | 0.0045 | 0.0059 | 30% |
